# The electronic structure of Al2ZnW3O13, state by state

The nominal charges in Al2ZnW3O13 are Al +3, Zn +2, W +6 and O -2. A search with a learned interatomic potential found its low states, of which a few were chosen to stand for the rest. The states were relaxed in DFT (VASP 6.6.1, r²SCAN+rVV10, PAW, a cutoff of 600 eV, no spin-orbit coupling and no U), keeping their symmetry. They were picked by the potential's energies, as the lowest states of the close polymorphs and of some unlike ones, with samples of the orderings, so some low states are left out. The relaxations used a coarser k-mesh than the final energies and bands. A structure is given by its space group, its conventional cell in Å and degrees, and one atom of each site, with its Wyckoff position and fractional coordinates. Wave vectors and meshes refer to the primitive cell that was calculated, which isn't always the one printed. An atom's neighbours are those within 1.2 times the distance of its nearest, with each distance scaled by the two atoms' covalent radii, and any within the sum of those radii.

F1-1, one ordering of polymorph F1, has 19 atoms in the cell that was calculated.
Its relaxation, from the learned potential's structure, with the volume in Å³/atom, the pressure in GPa, the largest force in eV/Å and the energy in meV/atom above the last step's:
11.504 +0.90 0.430 +0.93
11.455 -0.04 0.075 +0.18
11.489 -0.12 0.124 +0.18
11.482 0.00 0.025 0.00
11.476 0.00 0.020 0.00
Relaxed:
P1; a 4.975, b 4.982, c 9.108, α 89.8, β 79.1, γ 79.7
Al 0.575 0.699 0.271
Al 0.268 0.429 0.576
Zn 0.962 0.010 0.019
W 0.771 0.970 0.690
W 0.909 0.171 0.358
W 0.421 0.433 0.936
O 0.979 0.277 0.551
O 0.813 0.189 0.854
O 0.951 0.470 0.256
O 0.677 0.948 0.500
O 0.598 0.729 0.791
O 0.753 0.989 0.218
O 0.426 0.282 0.722
O 0.505 0.448 0.411
O 0.544 0.567 0.090
O 0.236 0.941 0.316
O 0.095 0.644 0.940
O 0.114 0.766 0.642
O 0.307 0.140 0.016
Al has 4 or 5 O at 1.75–1.99 Å; Zn has 4 O at 1.91–1.94 Å; W has 6 O at 1.75–2.25 Å.
By those neighbours, the Al polyhedra share corners with one another and form isolated groups; no two Zn share an anion; the W polyhedra share corners and edges with one another and form chains. All the bonds between cations and anions together form a three-dimensional network.

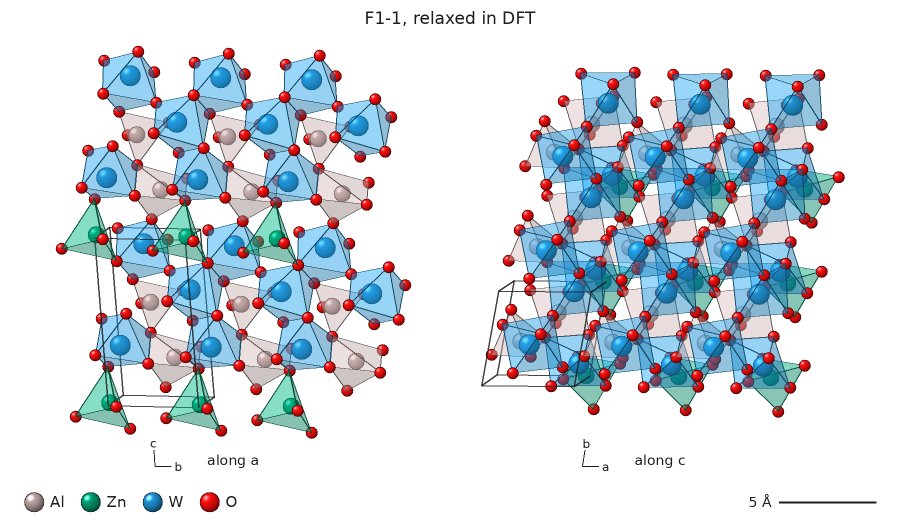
F1-1, relaxed in DFT, seen along a (left) and along c (right), with its conventional cell outlined. Polyhedra are drawn round Al, Zn and W.

Volume 11.48 Å³/atom. Energy +4.8 meV/atom above DFT's lowest, where the learned potential had 0.0 above its own lowest of these.
On the final k-mesh, 5×5×3, the largest force is 0.019 eV/Å.
The gap is 3.82 eV, and the smallest direct one 3.88 eV.
The valence top lies at Γ, and is 91% O p and 6% Zn d. Its inverse masses along x, y and z are 0.17, 0.39 and 0.01 per electron mass.
The conduction bottom lies at k = (-0.400, 0.200, 0.333) in the calculated cell's axes, and is 72% W d and 20% O p. Its inverse masses along x, y and z are 0.21, 0.10 and 0.17 per electron mass.
The relaxation and the bands in r²SCAN+rVV10 took 2641 s on 16 CPU cores (AMD EPYC).
In our DFT code, on that code's own k-mesh, r²SCAN without rVV10 gives a gap of 3.83 eV and the hybrid with 24.0% exact exchange 5.91 eV. That share is 1/ε∞, with ε∞ = 4.16 from r²SCAN's linear response for F2-1, since this one's own ε∞ wasn't calculated. Adding the shift gives 5.90 eV.
The bands nearest the valence top, in eV from it:
Γ: -0.82 -0.73 -0.71 -0.60 -0.52 -0.41 -0.15 0.00 3.97 4.05 4.23 4.51 4.73 4.85 5.05 5.13
X: -0.85 -0.70 -0.58 -0.52 -0.46 -0.38 -0.25 -0.03 3.94 4.04 4.24 4.53 4.64 4.78 4.99 5.12
Y: -0.75 -0.70 -0.64 -0.52 -0.47 -0.34 -0.23 -0.06 3.82 4.00 4.31 4.42 4.59 4.74 4.97 5.09
Z: -0.88 -0.73 -0.70 -0.59 -0.54 -0.31 -0.27 -0.22 3.89 4.01 4.24 4.43 4.56 4.81 4.97 5.24
R_2: -0.84 -0.69 -0.64 -0.55 -0.53 -0.41 -0.24 -0.05 3.88 3.95 4.15 4.47 4.62 4.77 4.86 5.08
T_2: -0.87 -0.73 -0.69 -0.63 -0.51 -0.41 -0.16 -0.09 3.91 3.95 4.22 4.36 4.50 4.78 4.97 5.14
U_2: -0.88 -0.87 -0.75 -0.65 -0.48 -0.35 -0.32 -0.15 3.92 4.05 4.23 4.35 4.63 4.79 5.02 5.12
V_2: -0.93 -0.71 -0.66 -0.56 -0.46 -0.24 -0.21 -0.06 3.83 3.95 4.18 4.40 4.69 4.83 4.90 5.03
0.5 of the way from Γ to X: -0.82 -0.72 -0.63 -0.57 -0.48 -0.40 -0.20 -0.01 3.96 4.04 4.23 4.52 4.69 4.83 5.00 5.12
0.5 of the way from Y to Γ: -0.84 -0.74 -0.64 -0.50 -0.40 -0.38 -0.23 -0.06 3.91 4.08 4.23 4.45 4.66 4.88 4.92 5.13
0.5 of the way from Γ to Z: -0.84 -0.78 -0.68 -0.57 -0.47 -0.36 -0.25 -0.15 3.92 4.02 4.26 4.47 4.63 4.82 5.05 5.20
0.5 of the way from R_2 to Γ: -0.84 -0.80 -0.67 -0.55 -0.48 -0.42 -0.23 -0.13 3.97 4.02 4.19 4.36 4.67 4.80 4.99 5.11
0.5 of the way from Γ to T_2: -0.89 -0.79 -0.65 -0.56 -0.52 -0.40 -0.26 -0.12 3.98 4.03 4.20 4.37 4.65 4.82 4.96 5.10
0.5 of the way from U_2 to Γ: -0.92 -0.80 -0.74 -0.58 -0.44 -0.38 -0.23 -0.11 3.92 4.05 4.24 4.40 4.68 4.84 5.08 5.14
0.5 of the way from Γ to V_2: -0.92 -0.74 -0.66 -0.51 -0.43 -0.30 -0.24 -0.04 3.89 4.02 4.26 4.49 4.64 4.84 4.91 5.08
The density of states per eV and atom, smeared by 0.1 eV, against the energy in eV from the valence top. An orbital's share counts only what lies in the atoms' spheres. Energies with no states are left out. Columns: total, O p, Zn d, W d.
-6.6: 0.01 0.00 0.00 0.00
-6.4: 0.20 0.10 0.01 0.03
-6.2: 0.36 0.17 0.01 0.05
-6.0: 0.42 0.21 0.02 0.07
-5.8: 0.62 0.30 0.05 0.12
-5.6: 0.68 0.31 0.09 0.11
-5.4: 0.73 0.32 0.14 0.10
-5.2: 0.76 0.33 0.15 0.11
-5.0: 0.82 0.35 0.18 0.11
-4.8: 0.71 0.29 0.17 0.08
-4.6: 0.78 0.30 0.22 0.08
-4.4: 0.80 0.30 0.25 0.08
-4.2: 0.75 0.29 0.20 0.08
-4.0: 0.70 0.30 0.13 0.08
-3.8: 0.63 0.29 0.11 0.07
-3.6: 0.62 0.28 0.11 0.07
-3.4: 0.62 0.30 0.09 0.07
-3.2: 0.66 0.33 0.07 0.07
-3.0: 0.63 0.33 0.06 0.07
-2.8: 0.68 0.37 0.05 0.07
-2.6: 0.67 0.37 0.05 0.06
-2.4: 0.74 0.42 0.05 0.06
-2.2: 0.70 0.42 0.05 0.05
-2.0: 0.72 0.44 0.04 0.04
-1.8: 0.71 0.45 0.04 0.04
-1.6: 0.73 0.47 0.04 0.03
-1.4: 0.86 0.58 0.03 0.03
-1.2: 0.85 0.58 0.03 0.02
-1.0: 0.94 0.66 0.04 0.02
-0.8: 1.04 0.74 0.03 0.02
-0.6: 1.05 0.77 0.03 0.02
-0.4: 0.90 0.67 0.03 0.01
-0.2: 0.80 0.60 0.03 0.01
0.0: 0.27 0.21 0.01 0.00
0.2: 0.01 0.01 0.00 0.00
3.6: 0.01 0.00 0.00 0.01
3.8: 0.30 0.05 0.00 0.18
4.0: 0.67 0.13 0.00 0.40
4.2: 0.55 0.12 0.00 0.32
4.4: 0.51 0.11 0.00 0.29
4.6: 0.55 0.12 0.00 0.32
4.8: 0.64 0.15 0.00 0.37
5.0: 0.64 0.15 0.00 0.37
5.2: 0.44 0.11 0.00 0.25
5.4: 0.38 0.09 0.00 0.22
5.6: 0.04 0.01 0.00 0.02
6.6: 0.01 0.00 0.00 0.00
6.8: 0.05 0.01 0.00 0.01
7.0: 0.08 0.01 0.00 0.02
7.2: 0.15 0.02 0.00 0.04
7.4: 0.20 0.03 0.00 0.07
7.6: 0.27 0.04 0.00 0.11
7.8: 0.26 0.04 0.00 0.09
8.0: 0.22 0.03 0.00 0.09
8.2: 0.37 0.06 0.00 0.15
8.4: 0.38 0.06 0.00 0.15
8.6: 0.41 0.08 0.00 0.17
8.8: 0.30 0.06 0.00 0.12
9.0: 0.21 0.04 0.00 0.08
9.2: 0.30 0.06 0.00 0.12
9.4: 0.21 0.04 0.00 0.07
9.6: 0.29 0.06 0.00 0.10
9.8: 0.23 0.05 0.00 0.07
10.0: 0.12 0.03 0.00 0.03
10.2: 0.10 0.02 0.00 0.01
10.4: 0.20 0.04 0.00 0.02
10.6: 0.26 0.05 0.00 0.03
10.8: 0.30 0.06 0.00 0.02
11.0: 0.29 0.06 0.00 0.02
11.2: 0.41 0.08 0.00 0.02
11.4: 0.44 0.08 0.00 0.02
11.6: 0.37 0.07 0.00 0.02

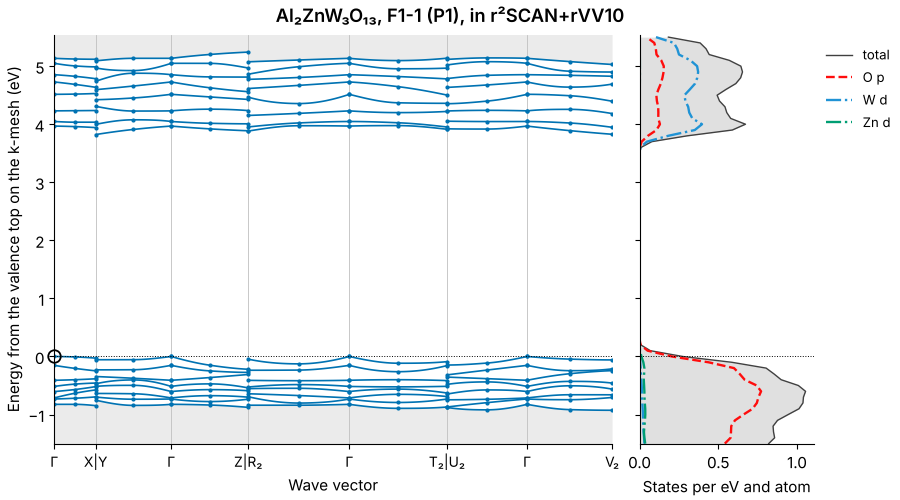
Bands and density of states of F1-1, in its cell of 19 atoms. The gap is 3.82 eV and indirect. The valence top lies at Γ with most weight on O p, and the conduction bottom at k = (-0.40, 0.20, 0.33) in the calculated cell's axes with most on W d. Dots are calculated levels and lines join them in order of energy; only 16 bands round the valence top were kept, and any others lie in the grey areas. A ring marks the valence top.

F1-2, an ordering of polymorph F1, has 57 atoms in the cell that was calculated.
Relaxed:
P1; a 7.636, b 10.301, c 10.374, α 119.7, β 105.2, γ 96.2
Al 0.622 0.805 0.529
Al 0.825 0.916 0.338
Al 0.958 0.473 0.194
Al 0.012 0.010 0.001
Al 0.158 0.579 0.003
Al 0.483 0.244 0.662
Zn 0.685 0.356 0.338
Zn 0.295 0.141 0.866
Zn 0.352 0.690 0.674
W 0.273 0.959 0.272
W 0.557 0.550 0.195
W 0.603 0.982 0.052
W 0.603 0.625 0.942
W 0.880 0.208 0.853
W 0.924 0.648 0.712
W 0.936 0.297 0.610
W 0.214 0.875 0.518
W 0.261 0.317 0.377
O 0.411 0.622 0.068
O 0.453 0.742 0.891
O 0.460 0.603 0.347
O 0.407 0.916 0.414
O 0.434 0.971 0.182
O 0.426 0.821 0.605
O 0.721 0.856 0.138
O 0.716 0.791 0.380
O 0.749 0.707 0.617
O 0.749 0.011 0.694
O 0.741 0.164 0.225
O 0.791 0.100 0.458
O 0.078 0.623 0.608
O 0.736 0.284 0.729
O 0.780 0.414 0.559
O 0.777 0.267 0.001
O 0.738 0.588 0.093
O 0.764 0.635 0.850
O 0.769 0.493 0.277
O 0.053 0.526 0.804
O 0.045 0.448 0.037
O 0.081 0.372 0.278
O 0.096 0.676 0.351
O 0.064 0.835 0.891
O 0.124 0.764 0.119
O 0.414 0.290 0.270
O 0.076 0.951 0.391
O 0.114 0.073 0.204
O 0.092 0.906 0.645
O 0.063 0.253 0.759
O 0.093 0.306 0.516
O 0.073 0.140 0.945
O 0.376 0.189 0.462
O 0.368 0.106 0.686
O 0.421 0.021 0.944
O 0.423 0.356 0.046
O 0.402 0.495 0.554
O 0.456 0.428 0.791
O 0.765 0.957 0.946
Al has 4 or 5 O at 1.74–2.03 Å; Zn has 4 or 5 O at 1.90–2.32 Å; W has 6 O at 1.73–2.23 Å.
By those neighbours, the Al polyhedra share corners with one another and form isolated groups; no two Zn share an anion; the W polyhedra share corners and edges with one another and form chains. All the bonds between cations and anions together form a three-dimensional network.
Volume 11.51 Å³/atom. Energy +10.9 meV/atom above DFT's lowest, where the learned potential had +4.2 above its own lowest of these.
On the final k-mesh, 4×3×3, the largest force is 0.021 eV/Å.
The gap is 3.49 eV, and the smallest direct one 3.51 eV.
The valence top lies at k = (0.000, 0.000, 0.333) in the calculated cell's axes, and is 87% O p and 9% Zn d. Its inverse masses along x, y and z are 0.11, 0.06 and 0.03 per electron mass.
The conduction bottom lies at k = (0.500, -0.333, 0.333) in the calculated cell's axes, and is 74% W d and 20% O p. Its inverse masses along x, y and z are 0.06, 0.17 and 0.07 per electron mass.
The relaxation and the bands in r²SCAN+rVV10 took 7670 s on 16 CPU cores (AMD EPYC).
In our DFT code, on that code's own k-mesh, r²SCAN without rVV10 gives a gap of 3.49 eV and the hybrid with 24.0% exact exchange 5.59 eV. That share is 1/ε∞, with ε∞ = 4.16 from r²SCAN's linear response for F2-1, since this one's own ε∞ wasn't calculated. Adding the shift gives 5.60 eV.

F1-SQS, a special quasirandom structure of polymorph F1, has 57 atoms in the cell that was calculated.
Relaxed:
P1; a 7.614, b 10.121, c 10.316, α 119.1, β 106.3, γ 94.9
Al 0.611 0.813 0.529
Al 0.676 0.339 0.329
Al 0.934 0.475 0.187
Al 0.280 0.145 0.855
Al 0.346 0.675 0.666
Al 0.494 0.250 0.674
Zn 0.821 0.910 0.336
Zn 0.017 0.015 0.005
Zn 0.156 0.578 0.001
W 0.288 0.962 0.283
W 0.540 0.547 0.191
W 0.589 0.977 0.036
W 0.623 0.626 0.948
W 0.881 0.212 0.859
W 0.931 0.648 0.707
W 0.946 0.290 0.607
W 0.210 0.876 0.519
W 0.258 0.314 0.376
O 0.435 0.634 0.072
O 0.449 0.738 0.869
O 0.424 0.589 0.326
O 0.416 0.905 0.429
O 0.436 0.964 0.179
O 0.419 0.804 0.610
O 0.720 0.849 0.117
O 0.706 0.766 0.374
O 0.746 0.706 0.611
O 0.750 0.013 0.695
O 0.728 0.163 0.217
O 0.775 0.110 0.459
O 0.097 0.632 0.607
O 0.749 0.294 0.736
O 0.786 0.409 0.532
O 0.770 0.258 0.000
O 0.751 0.571 0.091
O 0.767 0.628 0.841
O 0.748 0.470 0.275
O 0.045 0.515 0.782
O 0.036 0.437 0.038
O 0.081 0.374 0.279
O 0.076 0.680 0.360
O 0.071 0.822 0.886
O 0.119 0.781 0.136
O 0.428 0.298 0.281
O 0.102 0.971 0.413
O 0.129 0.084 0.226
O 0.113 0.935 0.668
O 0.075 0.241 0.753
O 0.101 0.295 0.507
O 0.093 0.150 0.939
O 0.399 0.193 0.473
O 0.387 0.117 0.709
O 0.407 0.037 0.941
O 0.416 0.347 0.026
O 0.397 0.498 0.558
O 0.458 0.435 0.795
O 0.744 0.959 0.933
Al has 4 to 6 O at 1.74–2.17 Å (uncounted ones from 2.19); Zn has 4 O at 1.87–1.98 Å; W has 6 O at 1.75–2.26 Å.
By those neighbours, the Al polyhedra share corners with one another and form isolated groups; no two Zn share an anion; the W polyhedra share corners and edges with one another and form chains. All the bonds between cations and anions together form a three-dimensional network.
Volume 11.29 Å³/atom. Energy +18.6 meV/atom above DFT's lowest, where the learned potential had +15.2 above its own lowest of these.
On the final k-mesh, 4×3×3, the largest force is 0.023 eV/Å.
The gap is 3.29 eV, and the smallest direct one 3.31 eV.
The valence top lies at k = (0.000, -0.333, 0.333) in the calculated cell's axes, and is 88% O p and 9% Zn d. Its inverse masses along x, y and z are 0.28, 0.03 and 0.06 per electron mass.
The conduction bottom lies at k = (-0.250, 0.333, 0.000) in the calculated cell's axes, and is 72% W d and 22% O p. Its inverse masses along x, y and z are 0.20, 0.12 and 0.27 per electron mass.
The relaxation and the bands in r²SCAN+rVV10 took 9425 s on 16 CPU cores (Intel(R) Xeon(R) Processor).
In our DFT code, on that code's own k-mesh, r²SCAN without rVV10 gives a gap of 3.29 eV and the hybrid with 24.0% exact exchange 5.35 eV. That share is 1/ε∞, with ε∞ = 4.16 from r²SCAN's linear response for F2-1, since this one's own ε∞ wasn't calculated. Adding the shift gives 5.35 eV.

F2-1, one ordering of polymorph F2, has 38 atoms in the cell that was calculated.
Its relaxation, from the learned potential's structure, with the volume in Å³/atom, the pressure in GPa, the largest force in eV/Å and the energy in meV/atom above the last step's:
11.404 +1.03 0.472 +0.98
11.397 +0.03 0.069 +0.02
11.398 -0.06 0.035 0.00
Relaxed:
P1; a 7.277, b 7.387, c 9.361, α 81.3, β 81.3, γ 61.0
Al 0.270 0.891 0.014
Al 0.917 0.508 0.511
Al 0.824 0.172 0.017
Al 0.705 0.613 0.013
Zn 0.654 0.256 0.505
Zn 0.184 0.994 0.539
W 0.076 0.290 0.235
W 0.488 0.502 0.770
W 0.580 0.944 0.265
W 0.385 0.469 0.255
W 0.161 0.329 0.782
W 0.972 0.823 0.771
O 0.229 0.698 0.145
O 0.311 0.090 0.881
O 0.768 0.799 0.888
O 0.476 0.676 0.905
O 0.058 0.111 0.122
O 0.766 0.984 0.134
O 0.413 0.340 0.668
O 0.288 0.020 0.348
O 0.552 0.166 0.364
O 0.987 0.616 0.650
O 0.263 0.760 0.676
O 0.138 0.456 0.363
O 0.639 0.399 0.125
O 0.914 0.526 0.134
O 0.505 0.830 0.122
O 0.034 0.955 0.906
O 0.632 0.270 0.884
O 0.909 0.388 0.900
O 0.450 0.553 0.396
O 0.731 0.742 0.395
O 0.864 0.028 0.629
O 0.103 0.251 0.623
O 0.892 0.314 0.402
O 0.687 0.507 0.635
O 0.189 0.537 0.871
O 0.342 0.259 0.152
Al has 6 O at 1.81–2.09 Å; Zn has 3 or 5 O at 1.85–2.17 Å (uncounted ones from 2.26); W has 5 or 6 O at 1.75–2.17 Å, not counting any longer bonds.
By those neighbours, the Al polyhedra share edges with one another and form isolated groups and chains; no two Zn share an anion; the W polyhedra share corners and edges with one another and form isolated groups. All the bonds between cations and anions together form a three-dimensional network.

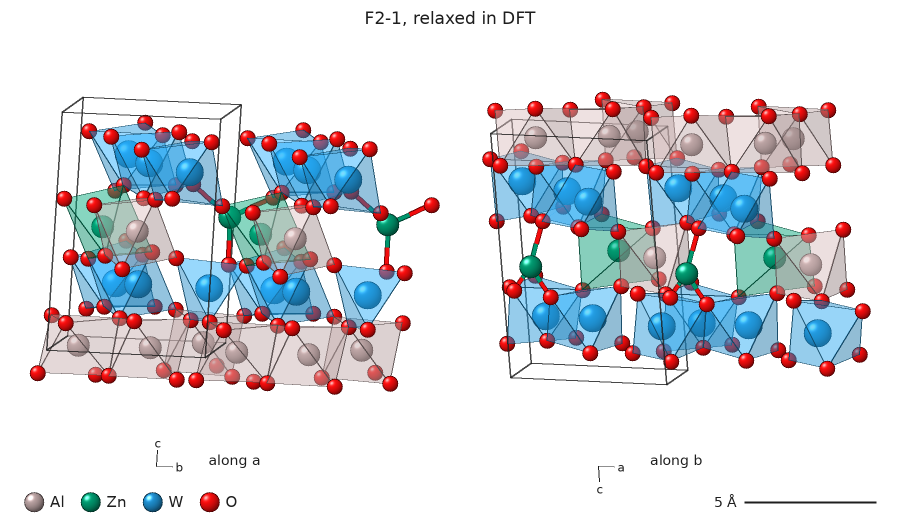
F2-1, relaxed in DFT, seen along a (left) and along b (right), with its conventional cell outlined. Polyhedra are drawn round Al, Zn and W where four to nine neighbours enclose it.

Volume 11.40 Å³/atom. Energy 0.0 meV/atom above DFT's lowest, where the learned potential had +0.9 above its own lowest of these.
On the final k-mesh, 4×4×3, the largest force is 0.038 eV/Å.
The gap is 3.45 eV, and the smallest direct one 3.47 eV.
The valence top lies at k = (0.000, 0.500, 0.333) in the calculated cell's axes, and is 94% O p. Its inverse masses along x, y and z are 0.23, 0.09 and 0.08 per electron mass.
The conduction bottom lies at k = (0.250, 0.500, 0.333) in the calculated cell's axes, and is 74% W d and 20% O p. Its inverse masses along x, y and z are 0.24, 0.21 and 0.03 per electron mass.
The relaxation and the bands in r²SCAN+rVV10 took 4043 s on 16 CPU cores (Intel(R) Xeon(R) Processor @ 2.80GHz).
In our DFT code, on that code's own k-mesh, r²SCAN without rVV10 gives a gap of 3.46 eV and the hybrid with 24.0% exact exchange 5.50 eV. That share is 1/ε∞, with ε∞ = 4.16 from r²SCAN's linear response for this state. Adding the shift gives 5.49 eV.
The bands nearest the valence top, in eV from it:
Γ: -0.58 -0.46 -0.41 -0.39 -0.32 -0.23 -0.19 -0.03 3.51 3.61 3.71 3.80 3.89 3.97 4.03 4.25
X: -0.59 -0.54 -0.49 -0.44 -0.36 -0.30 -0.23 -0.02 3.54 3.67 3.71 3.78 3.86 3.97 4.13 4.18
Y: -0.61 -0.53 -0.40 -0.31 -0.28 -0.17 -0.15 -0.02 3.48 3.64 3.67 3.75 3.90 4.01 4.12 4.25
Z: -0.54 -0.48 -0.46 -0.42 -0.36 -0.27 -0.15 -0.01 3.50 3.58 3.71 3.72 3.87 4.01 4.12 4.23
R: -0.56 -0.49 -0.42 -0.36 -0.30 -0.29 -0.22 -0.03 3.46 3.67 3.70 3.76 3.88 3.96 4.10 4.25
T: -0.55 -0.52 -0.48 -0.34 -0.33 -0.28 -0.18 -0.05 3.47 3.65 3.71 3.74 3.88 4.05 4.12 4.20
U: -0.60 -0.55 -0.50 -0.40 -0.28 -0.27 -0.17 -0.04 3.50 3.64 3.69 3.78 3.86 4.00 4.10 4.23
V: -0.61 -0.51 -0.41 -0.39 -0.37 -0.21 -0.12 0.01 3.46 3.60 3.67 3.77 4.00 4.00 4.05 4.25
0.2 of the way from Γ to X: -0.58 -0.46 -0.43 -0.37 -0.34 -0.23 -0.19 -0.03 3.52 3.62 3.71 3.80 3.88 3.98 4.03 4.24
0.4 of the way from Γ to X: -0.58 -0.50 -0.43 -0.38 -0.36 -0.23 -0.20 -0.03 3.52 3.63 3.71 3.80 3.88 3.98 4.05 4.23
0.6 of the way from Γ to X: -0.58 -0.55 -0.44 -0.41 -0.38 -0.25 -0.22 -0.03 3.53 3.64 3.71 3.79 3.87 3.98 4.07 4.21
0.8 of the way from Γ to X: -0.59 -0.55 -0.47 -0.43 -0.37 -0.29 -0.23 -0.02 3.54 3.66 3.71 3.78 3.86 3.97 4.11 4.20
0.2 of the way from Y to Γ: -0.61 -0.54 -0.40 -0.33 -0.29 -0.18 -0.15 -0.01 3.48 3.63 3.67 3.75 3.90 4.00 4.12 4.25
0.4 of the way from Y to Γ: -0.61 -0.54 -0.39 -0.36 -0.31 -0.20 -0.15 -0.01 3.49 3.62 3.68 3.76 3.91 4.00 4.13 4.23
0.6 of the way from Y to Γ: -0.61 -0.50 -0.42 -0.37 -0.32 -0.21 -0.16 -0.01 3.50 3.62 3.69 3.77 3.89 4.00 4.11 4.23
0.8 of the way from Y to Γ: -0.60 -0.45 -0.44 -0.38 -0.32 -0.22 -0.18 -0.02 3.51 3.61 3.71 3.79 3.89 3.99 4.05 4.24
0.2 of the way from Γ to Z: -0.59 -0.47 -0.41 -0.38 -0.32 -0.25 -0.17 -0.03 3.52 3.61 3.70 3.79 3.90 3.96 4.06 4.25
0.4 of the way from Γ to Z: -0.58 -0.48 -0.41 -0.39 -0.33 -0.27 -0.15 -0.03 3.52 3.62 3.68 3.77 3.91 3.96 4.11 4.24
0.6 of the way from Γ to Z: -0.57 -0.50 -0.45 -0.40 -0.34 -0.27 -0.15 -0.02 3.51 3.61 3.67 3.75 3.90 3.98 4.15 4.23
0.8 of the way from Γ to Z: -0.55 -0.49 -0.47 -0.41 -0.35 -0.26 -0.15 -0.01 3.50 3.59 3.69 3.74 3.88 4.00 4.13 4.23
0.2 of the way from R to Γ: -0.54 -0.49 -0.43 -0.38 -0.31 -0.28 -0.21 -0.03 3.47 3.66 3.71 3.75 3.89 3.98 4.08 4.24
0.4 of the way from R to Γ: -0.55 -0.53 -0.44 -0.40 -0.32 -0.26 -0.19 -0.02 3.49 3.65 3.72 3.75 3.90 4.02 4.05 4.21
0.6 of the way from R to Γ: -0.56 -0.52 -0.45 -0.41 -0.33 -0.25 -0.17 -0.02 3.50 3.65 3.71 3.77 3.88 4.01 4.06 4.19
0.8 of the way from R to Γ: -0.57 -0.47 -0.44 -0.39 -0.33 -0.25 -0.17 -0.03 3.51 3.63 3.70 3.79 3.88 3.98 4.05 4.22
0.2 of the way from Γ to T: -0.57 -0.46 -0.43 -0.39 -0.31 -0.25 -0.18 -0.03 3.51 3.62 3.70 3.80 3.87 3.99 4.04 4.23
0.4 of the way from Γ to T: -0.56 -0.48 -0.44 -0.39 -0.30 -0.28 -0.18 -0.02 3.50 3.65 3.70 3.79 3.85 4.02 4.08 4.20
0.6 of the way from Γ to T: -0.59 -0.51 -0.43 -0.37 -0.30 -0.28 -0.20 -0.03 3.48 3.65 3.71 3.77 3.85 4.04 4.10 4.19
0.8 of the way from Γ to T: -0.57 -0.52 -0.46 -0.35 -0.31 -0.28 -0.19 -0.04 3.48 3.65 3.72 3.75 3.87 4.05 4.11 4.19
0.2 of the way from U to Γ: -0.60 -0.56 -0.48 -0.42 -0.30 -0.25 -0.16 -0.04 3.50 3.64 3.69 3.77 3.87 4.00 4.10 4.24
0.4 of the way from U to Γ: -0.58 -0.56 -0.46 -0.43 -0.31 -0.24 -0.15 -0.03 3.51 3.64 3.69 3.75 3.88 3.99 4.13 4.24
0.6 of the way from U to Γ: -0.59 -0.52 -0.45 -0.41 -0.34 -0.24 -0.14 -0.03 3.52 3.65 3.69 3.75 3.90 3.97 4.15 4.22
0.8 of the way from U to Γ: -0.59 -0.47 -0.43 -0.37 -0.34 -0.24 -0.16 -0.03 3.52 3.62 3.70 3.78 3.90 3.96 4.08 4.25
0.2 of the way from Γ to V: -0.59 -0.47 -0.43 -0.38 -0.32 -0.23 -0.19 -0.02 3.52 3.61 3.71 3.80 3.89 3.99 4.04 4.24
0.4 of the way from Γ to V: -0.60 -0.52 -0.45 -0.39 -0.31 -0.24 -0.18 -0.01 3.52 3.61 3.70 3.79 3.89 3.99 4.09 4.21
0.6 of the way from Γ to V: -0.62 -0.53 -0.46 -0.38 -0.33 -0.23 -0.17 0.00 3.51 3.60 3.69 3.78 3.91 3.99 4.12 4.21
0.8 of the way from Γ to V: -0.61 -0.52 -0.43 -0.38 -0.35 -0.21 -0.14 0.01 3.48 3.60 3.68 3.77 3.96 4.00 4.09 4.24
The density of states per eV and atom, smeared by 0.1 eV, against the energy in eV from the valence top. An orbital's share counts only what lies in the atoms' spheres. Energies with no states are left out. Columns: total, O p, Zn d, W d.
-7.0: 0.02 0.01 0.00 0.00
-6.8: 0.25 0.13 0.00 0.04
-6.6: 0.44 0.22 0.01 0.07
-6.4: 0.42 0.20 0.02 0.06
-6.2: 0.39 0.19 0.03 0.06
-6.0: 0.52 0.24 0.06 0.08
-5.8: 0.67 0.31 0.09 0.10
-5.6: 0.64 0.29 0.10 0.09
-5.4: 0.60 0.27 0.10 0.08
-5.2: 0.62 0.27 0.11 0.08
-5.0: 0.70 0.29 0.15 0.08
-4.8: 0.75 0.30 0.19 0.08
-4.6: 0.76 0.28 0.25 0.07
-4.4: 0.75 0.27 0.25 0.07
-4.2: 0.70 0.27 0.20 0.07
-4.0: 0.72 0.30 0.18 0.07
-3.8: 0.71 0.32 0.14 0.08
-3.6: 0.71 0.34 0.10 0.08
-3.4: 0.67 0.34 0.07 0.07
-3.2: 0.65 0.34 0.06 0.07
-3.0: 0.66 0.36 0.05 0.07
-2.8: 0.69 0.39 0.05 0.07
-2.6: 0.66 0.39 0.04 0.05
-2.4: 0.65 0.40 0.03 0.04
-2.2: 0.71 0.44 0.03 0.04
-2.0: 0.74 0.48 0.03 0.04
-1.8: 0.79 0.52 0.03 0.03
-1.6: 0.78 0.53 0.02 0.03
-1.4: 0.78 0.54 0.03 0.02
-1.2: 0.82 0.58 0.03 0.02
-1.0: 0.83 0.59 0.03 0.02
-0.8: 0.88 0.64 0.03 0.02
-0.6: 0.80 0.59 0.03 0.01
-0.4: 0.81 0.60 0.03 0.01
-0.2: 0.56 0.42 0.02 0.01
0.0: 0.26 0.20 0.01 0.00
0.2: 0.02 0.01 0.00 0.00
3.4: 0.16 0.03 0.00 0.10
3.6: 0.49 0.09 0.00 0.30
3.8: 0.54 0.11 0.00 0.32
4.0: 0.49 0.10 0.00 0.29
4.2: 0.50 0.11 0.00 0.29
4.4: 0.68 0.15 0.00 0.39
4.6: 0.67 0.16 0.00 0.38
4.8: 0.43 0.11 0.00 0.24
5.0: 0.31 0.08 0.00 0.17
5.2: 0.26 0.07 0.00 0.14
5.4: 0.18 0.05 0.00 0.10
5.6: 0.01 0.00 0.00 0.01
6.4: 0.03 0.01 0.00 0.00
6.6: 0.10 0.02 0.00 0.01
6.8: 0.17 0.03 0.00 0.04
7.0: 0.20 0.03 0.00 0.08
7.2: 0.20 0.03 0.00 0.08
7.4: 0.16 0.02 0.00 0.06
7.6: 0.22 0.03 0.00 0.08
7.8: 0.23 0.03 0.00 0.09
8.0: 0.26 0.04 0.00 0.11
8.2: 0.27 0.04 0.00 0.12
8.4: 0.29 0.05 0.00 0.12
8.6: 0.28 0.05 0.00 0.12
8.8: 0.26 0.05 0.00 0.11
9.0: 0.26 0.05 0.00 0.11
9.2: 0.33 0.07 0.00 0.14
9.4: 0.32 0.07 0.00 0.12
9.6: 0.25 0.06 0.00 0.08
9.8: 0.21 0.05 0.00 0.07
10.0: 0.22 0.05 0.00 0.06
10.2: 0.16 0.03 0.00 0.03
10.4: 0.11 0.02 0.00 0.01
10.6: 0.20 0.03 0.00 0.01
10.8: 0.20 0.03 0.00 0.01
11.0: 0.16 0.03 0.00 0.01
11.2: 0.18 0.03 0.00 0.01
11.4: 0.19 0.03 0.00 0.01
11.6: 0.21 0.04 0.00 0.01
11.8: 0.26 0.04 0.00 0.01
12.0: 0.27 0.05 0.00 0.01
12.2: 0.31 0.05 0.00 0.01
12.4: 0.33 0.06 0.00 0.01
12.6: 0.34 0.06 0.00 0.01
12.8: 0.35 0.06 0.00 0.01
13.0: 0.37 0.06 0.00 0.01
13.2: 0.31 0.05 0.00 0.01
13.4: 0.34 0.05 0.00 0.01
13.6: 0.32 0.05 0.00 0.01
13.8: 0.33 0.05 0.00 0.01
14.0: 0.33 0.05 0.00 0.01

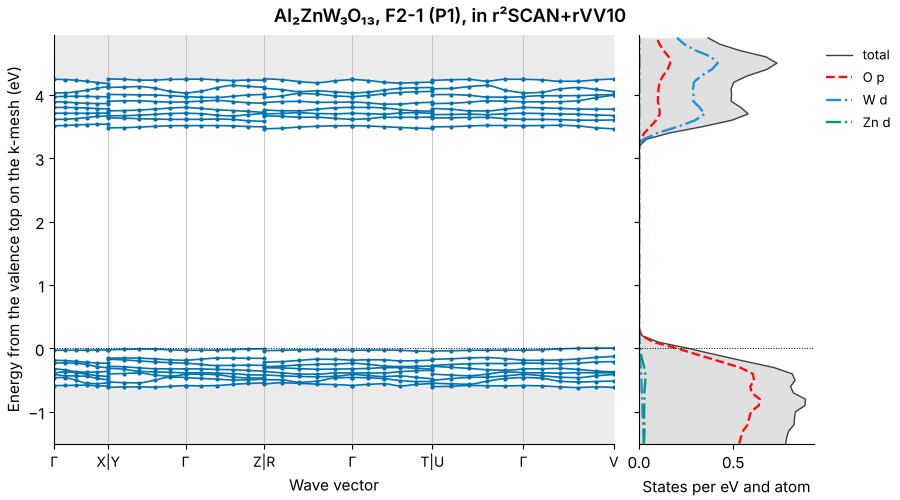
Bands and density of states of F2-1, in its cell of 38 atoms. The gap is 3.45 eV and indirect. The valence top lies at k = (0.00, 0.50, 0.33) in the calculated cell's axes with most weight on O p, and the conduction bottom at k = (0.25, 0.50, 0.33) in the calculated cell's axes with most on W d. Dots are calculated levels and lines join them in order of energy; only 16 bands round the valence top were kept, and any others lie in the grey areas.

F3-1, one ordering of polymorph F3, has 38 atoms in the cell that was calculated.
Its relaxation, from the learned potential's structure, with the volume in Å³/atom, the pressure in GPa, the largest force in eV/Å and the energy in meV/atom above the last step's:
11.632 +0.93 0.504 +1.09
11.616 +0.08 0.087 +0.20
11.629 -0.22 0.119 +0.13
11.626 -0.15 0.063 +0.01
11.615 +0.14 0.027 0.00
Relaxed:
P1; a 7.311, b 7.371, c 9.859, α 99.8, β 98.5, γ 119.0
Al 0.984 0.240 0.017
Al 0.706 0.798 0.019
Al 0.166 0.977 0.041
Al 0.272 0.663 0.012
Zn 0.744 0.883 0.518
Zn 0.228 0.580 0.515
W 0.990 0.661 0.258
W 0.973 0.780 0.751
W 0.495 0.480 0.249
W 0.667 0.164 0.264
W 0.316 0.311 0.776
W 0.494 0.994 0.788
O 0.798 0.089 0.126
O 0.168 0.377 0.905
O 0.753 0.208 0.890
O 0.060 0.702 0.914
O 0.954 0.822 0.138
O 0.226 0.245 0.132
O 0.007 0.013 0.678
O 0.800 0.708 0.361
O 0.523 0.288 0.349
O 0.427 0.156 0.682
O 0.161 0.738 0.668
O 0.946 0.430 0.357
O 0.381 0.950 0.137
O 0.084 0.524 0.123
O 0.511 0.661 0.125
O 0.466 0.809 0.908
O 0.913 0.947 0.923
O 0.576 0.528 0.885
O 0.702 0.039 0.392
O 0.414 0.588 0.387
O 0.552 0.862 0.645
O 0.249 0.402 0.635
O 0.228 0.837 0.389
O 0.725 0.579 0.641
O 0.302 0.077 0.892
O 0.675 0.394 0.152
Al has 6 O at 1.83–1.97 Å; Zn has 5 O at 1.93–2.30 Å; W has 5 or 6 O at 1.71–2.20 Å, not counting any longer bonds.
By those neighbours, the Al polyhedra share edges with one another and form sheets; the Zn polyhedra share edges with one another and form isolated groups; the W polyhedra share corners and edges with one another and form isolated groups. All the bonds between cations and anions together form a three-dimensional network.

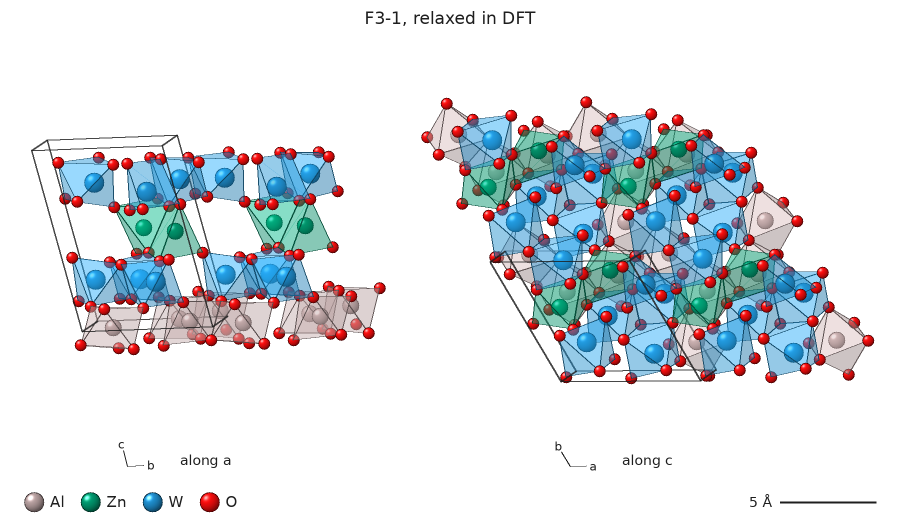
F3-1, relaxed in DFT, seen along a (left) and along c (right), with its conventional cell outlined. Polyhedra are drawn round Al, Zn and W.

Volume 11.62 Å³/atom. Energy +5.7 meV/atom above DFT's lowest, where the learned potential had +1.1 above its own lowest of these.
On the final k-mesh, 4×4×3, the largest force is 0.029 eV/Å.
The gap is 3.29 eV, and direct to within 0.005 eV.
The valence top lies at k = (0.250, 0.500, 0.333) in the calculated cell's axes, and is 89% O p and 7% Zn d. Its inverse masses along x, y and z are 0.18, 0.34 and 0.12 per electron mass.
The conduction bottom lies at k = (0.000, 0.500, 0.000) in the calculated cell's axes, and is 74% W d and 21% O p. Its inverse masses along x, y and z are 0.17, 0.10 and 0.00 per electron mass.
The relaxation and the bands in r²SCAN+rVV10 took 3701 s on 16 CPU cores (AMD EPYC).
In our DFT code, on that code's own k-mesh, r²SCAN without rVV10 gives a gap of 3.31 eV and the hybrid with 24.0% exact exchange 5.33 eV. That share is 1/ε∞, with ε∞ = 4.16 from r²SCAN's linear response for F2-1, since this one's own ε∞ wasn't calculated. Adding the shift gives 5.31 eV.
The density of states per eV and atom, smeared by 0.1 eV, against the energy in eV from the valence top. An orbital's share counts only what lies in the atoms' spheres. Energies with no states are left out. Columns: total, O p, Zn d, W d.
-6.8: 0.02 0.01 0.00 0.00
-6.6: 0.28 0.14 0.00 0.04
-6.4: 0.46 0.23 0.01 0.07
-6.2: 0.37 0.18 0.01 0.06
-6.0: 0.43 0.21 0.03 0.07
-5.8: 0.53 0.25 0.06 0.08
-5.6: 0.68 0.31 0.09 0.10
-5.4: 0.69 0.31 0.10 0.10
-5.2: 0.69 0.30 0.12 0.10
-5.0: 0.61 0.27 0.11 0.08
-4.8: 0.64 0.27 0.13 0.07
-4.6: 0.69 0.28 0.16 0.07
-4.4: 0.67 0.26 0.19 0.06
-4.2: 0.73 0.28 0.22 0.07
-4.0: 0.74 0.28 0.23 0.07
-3.8: 0.76 0.30 0.20 0.08
-3.6: 0.69 0.30 0.14 0.07
-3.4: 0.70 0.34 0.11 0.08
-3.2: 0.68 0.34 0.09 0.07
-3.0: 0.69 0.36 0.07 0.07
-2.8: 0.73 0.39 0.07 0.08
-2.6: 0.72 0.40 0.05 0.07
-2.4: 0.76 0.45 0.05 0.06
-2.2: 0.69 0.42 0.04 0.04
-2.0: 0.71 0.45 0.04 0.04
-1.8: 0.80 0.52 0.03 0.04
-1.6: 0.77 0.52 0.03 0.04
-1.4: 0.83 0.56 0.03 0.03
-1.2: 0.90 0.62 0.03 0.03
-1.0: 0.85 0.60 0.03 0.02
-0.8: 0.89 0.64 0.03 0.02
-0.6: 0.90 0.66 0.03 0.02
-0.4: 0.86 0.64 0.03 0.01
-0.2: 0.74 0.56 0.03 0.01
0.0: 0.27 0.21 0.01 0.00
0.2: 0.01 0.01 0.00 0.00
3.2: 0.09 0.02 0.00 0.06
3.4: 0.21 0.04 0.00 0.13
3.6: 0.22 0.04 0.00 0.13
3.8: 0.27 0.05 0.00 0.16
4.0: 0.40 0.08 0.00 0.24
4.2: 0.53 0.11 0.00 0.31
4.4: 0.60 0.13 0.00 0.35
4.6: 0.41 0.09 0.00 0.23
4.8: 0.62 0.15 0.00 0.35
5.0: 0.52 0.13 0.00 0.29
5.2: 0.45 0.12 0.00 0.25
5.4: 0.26 0.07 0.00 0.14
5.6: 0.15 0.04 0.00 0.08
6.8: 0.04 0.01 0.00 0.01
7.0: 0.16 0.02 0.00 0.04
7.2: 0.16 0.02 0.00 0.05
7.4: 0.16 0.02 0.00 0.06
7.6: 0.20 0.03 0.00 0.08
7.8: 0.28 0.04 0.00 0.12
8.0: 0.34 0.04 0.00 0.15
8.2: 0.34 0.05 0.00 0.15
8.4: 0.29 0.04 0.00 0.12
8.6: 0.19 0.03 0.00 0.07
8.8: 0.23 0.04 0.00 0.07
9.0: 0.23 0.05 0.00 0.08
9.2: 0.28 0.06 0.00 0.10
9.4: 0.30 0.06 0.00 0.11
9.6: 0.29 0.07 0.00 0.11
9.8: 0.27 0.06 0.00 0.10
10.0: 0.26 0.06 0.00 0.07
10.2: 0.23 0.05 0.00 0.05
10.4: 0.18 0.04 0.00 0.03
10.6: 0.15 0.03 0.00 0.02
10.8: 0.14 0.03 0.00 0.01
11.0: 0.17 0.03 0.00 0.01
11.2: 0.21 0.04 0.00 0.01
11.4: 0.23 0.04 0.00 0.01
11.6: 0.23 0.04 0.00 0.01
11.8: 0.27 0.05 0.00 0.01
12.0: 0.28 0.05 0.00 0.01

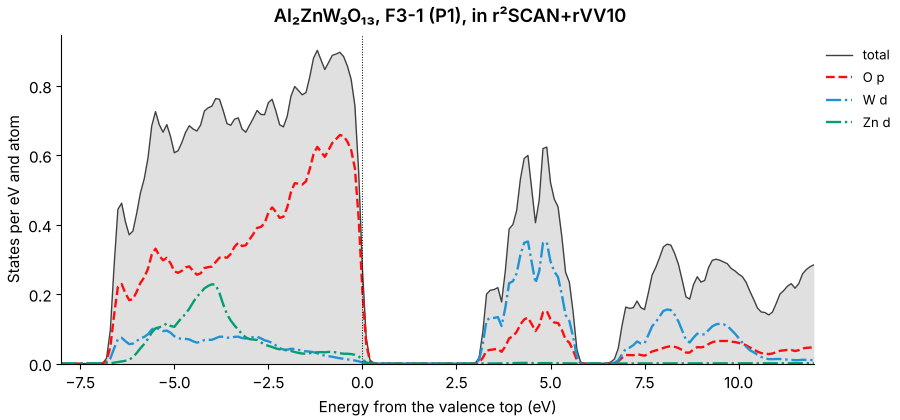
Density of states of F3-1, smeared by 0.1 eV. The gap on the k-mesh is 3.29 eV. The valence top has most weight on O p, and the conduction bottom on W d. No bands along a path were calculated for this cell of 38 atoms.

F3-2, an ordering of polymorph F3, has 38 atoms in the cell that was calculated.
Its relaxation, from the learned potential's structure, with the volume in Å³/atom, the pressure in GPa, the largest force in eV/Å and the energy in meV/atom above the last step's:
11.619 +1.00 0.574 +0.89
11.610 +0.08 0.075 +0.05
11.618 -0.09 0.053 +0.02
11.615 -0.07 0.016 0.00
Relaxed:
P1; a 7.345, b 7.414, c 9.670, α 99.1, β 99.1, γ 118.3
Al 0.990 0.240 0.012
Al 0.231 0.608 0.515
Al 0.182 0.986 0.046
Al 0.278 0.665 0.013
Zn 0.738 0.876 0.525
Zn 0.713 0.792 0.022
W 0.981 0.649 0.256
W 0.978 0.793 0.753
W 0.494 0.479 0.261
W 0.681 0.165 0.267
W 0.309 0.315 0.761
W 0.490 0.998 0.785
O 0.816 0.112 0.132
O 0.170 0.382 0.899
O 0.755 0.199 0.876
O 0.067 0.711 0.917
O 0.996 0.844 0.159
O 0.238 0.248 0.132
O 0.010 0.022 0.675
O 0.794 0.701 0.365
O 0.532 0.286 0.353
O 0.414 0.153 0.669
O 0.151 0.734 0.659
O 0.955 0.425 0.376
O 0.397 0.955 0.139
O 0.080 0.521 0.121
O 0.498 0.649 0.132
O 0.454 0.811 0.900
O 0.935 0.961 0.923
O 0.564 0.513 0.870
O 0.701 0.026 0.392
O 0.384 0.556 0.392
O 0.516 0.842 0.629
O 0.243 0.422 0.621
O 0.217 0.794 0.402
O 0.727 0.603 0.645
O 0.310 0.080 0.888
O 0.690 0.402 0.157
Al has 6 O at 1.81–1.98 Å; Zn has 4 or 6 O at 1.90–2.16 Å; W has 5 or 6 O at 1.72–2.27 Å (uncounted ones from 2.29).
By those neighbours, the Al polyhedra share edges with one another and form isolated groups and chains; no two Zn share an anion; the W polyhedra share corners and edges with one another and form isolated groups. All the bonds between cations and anions together form a three-dimensional network.

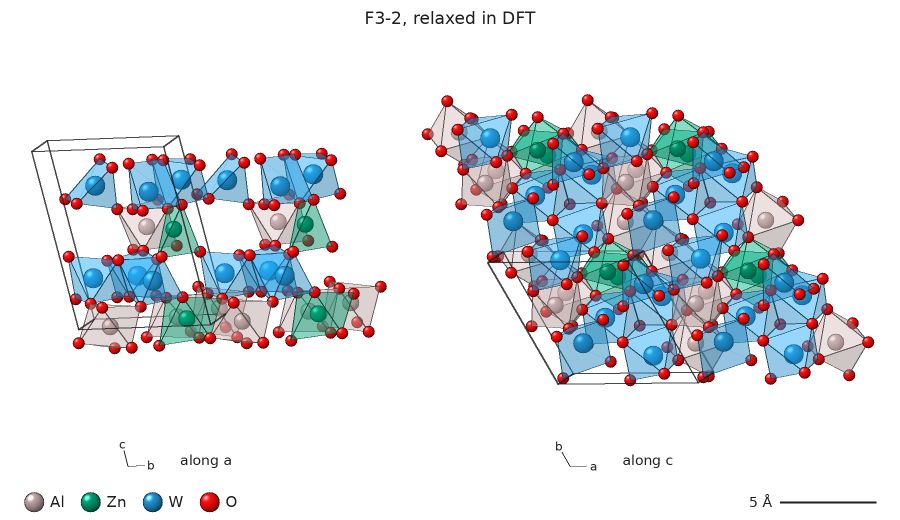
F3-2, relaxed in DFT, seen along a (left) and along c (right), with its conventional cell outlined. Polyhedra are drawn round Al, Zn and W.

Volume 11.61 Å³/atom. Energy +3.9 meV/atom above DFT's lowest, where the learned potential had +3.7 above its own lowest of these.
On the final k-mesh, 4×4×3, the largest force is 0.017 eV/Å.
The gap is 3.28 eV, and direct to within 0.005 eV.
The valence top lies at k = (0.000, 0.500, 0.333) in the calculated cell's axes, and is 82% O p and 14% Zn d. Its inverse masses along x, y and z are 0.17, 0.11 and 0.08 per electron mass.
The conduction bottom lies at k = (0.000, 0.500, 0.000) in the calculated cell's axes, and is 74% W d and 20% O p. Its inverse masses along x, y and z are 0.35, 0.09 and 0.02 per electron mass.
The relaxation and the bands in r²SCAN+rVV10 took 5955 s on 16 CPU cores (Intel(R) Xeon(R) Processor).
In our DFT code, on that code's own k-mesh, r²SCAN without rVV10 gives a gap of 3.29 eV and the hybrid with 24.0% exact exchange 5.34 eV. That share is 1/ε∞, with ε∞ = 4.16 from r²SCAN's linear response for F2-1, since this one's own ε∞ wasn't calculated. Adding the shift gives 5.33 eV.
The density of states per eV and atom, smeared by 0.1 eV, against the energy in eV from the valence top. An orbital's share counts only what lies in the atoms' spheres. Energies with no states are left out. Columns: total, O p, Zn d, W d.
-7.0: 0.01 0.01 0.00 0.00
-6.8: 0.22 0.11 0.00 0.04
-6.6: 0.38 0.19 0.01 0.06
-6.4: 0.40 0.20 0.02 0.06
-6.2: 0.43 0.21 0.03 0.07
-6.0: 0.46 0.21 0.05 0.07
-5.8: 0.62 0.29 0.07 0.09
-5.6: 0.64 0.30 0.07 0.10
-5.4: 0.67 0.30 0.10 0.10
-5.2: 0.64 0.28 0.12 0.08
-5.0: 0.66 0.28 0.14 0.08
-4.8: 0.70 0.28 0.18 0.07
-4.6: 0.74 0.29 0.21 0.07
-4.4: 0.73 0.29 0.20 0.07
-4.2: 0.75 0.30 0.19 0.08
-4.0: 0.71 0.29 0.17 0.08
-3.8: 0.72 0.31 0.17 0.08
-3.6: 0.77 0.34 0.16 0.08
-3.4: 0.70 0.33 0.11 0.07
-3.2: 0.70 0.36 0.08 0.07
-3.0: 0.68 0.37 0.06 0.07
-2.8: 0.68 0.38 0.05 0.07
-2.6: 0.69 0.40 0.04 0.06
-2.4: 0.69 0.42 0.03 0.04
-2.2: 0.71 0.45 0.03 0.04
-2.0: 0.72 0.47 0.03 0.04
-1.8: 0.77 0.52 0.03 0.03
-1.6: 0.84 0.57 0.03 0.03
-1.4: 0.85 0.58 0.02 0.03
-1.2: 0.83 0.58 0.03 0.02
-1.0: 0.77 0.55 0.03 0.02
-0.8: 0.83 0.60 0.03 0.01
-0.6: 0.86 0.64 0.03 0.01
-0.4: 0.81 0.60 0.03 0.01
-0.2: 0.53 0.39 0.03 0.01
0.0: 0.24 0.17 0.03 0.00
0.2: 0.01 0.01 0.00 0.00
3.2: 0.08 0.01 0.00 0.05
3.4: 0.21 0.04 0.00 0.13
3.6: 0.27 0.05 0.00 0.17
3.8: 0.41 0.08 0.00 0.25
4.0: 0.49 0.10 0.00 0.29
4.2: 0.65 0.14 0.00 0.38
4.4: 0.56 0.13 0.00 0.32
4.6: 0.43 0.10 0.00 0.24
4.8: 0.55 0.13 0.00 0.31
5.0: 0.41 0.10 0.00 0.23
5.2: 0.44 0.12 0.00 0.24
5.4: 0.22 0.06 0.00 0.12
5.6: 0.01 0.00 0.00 0.00
6.6: 0.01 0.00 0.00 0.00
6.8: 0.14 0.02 0.00 0.04
7.0: 0.13 0.02 0.00 0.04
7.2: 0.17 0.02 0.00 0.07
7.4: 0.19 0.03 0.00 0.08
7.6: 0.33 0.05 0.00 0.13
7.8: 0.41 0.06 0.00 0.17
8.0: 0.34 0.05 0.00 0.14
8.2: 0.28 0.05 0.00 0.11
8.4: 0.25 0.05 0.00 0.10
8.6: 0.20 0.04 0.00 0.08
8.8: 0.21 0.04 0.00 0.08
9.0: 0.27 0.06 0.00 0.11
9.2: 0.34 0.07 0.00 0.12
9.4: 0.27 0.06 0.00 0.09
9.6: 0.19 0.04 0.00 0.06
9.8: 0.24 0.05 0.00 0.07
10.0: 0.20 0.04 0.00 0.06
10.2: 0.18 0.04 0.00 0.04
10.4: 0.17 0.03 0.00 0.02
10.6: 0.19 0.04 0.00 0.02
10.8: 0.17 0.03 0.00 0.01
11.0: 0.18 0.03 0.00 0.01
11.2: 0.19 0.03 0.00 0.01
11.4: 0.22 0.04 0.00 0.01
11.6: 0.23 0.04 0.00 0.01
11.8: 0.24 0.04 0.00 0.01
12.0: 0.27 0.04 0.00 0.01

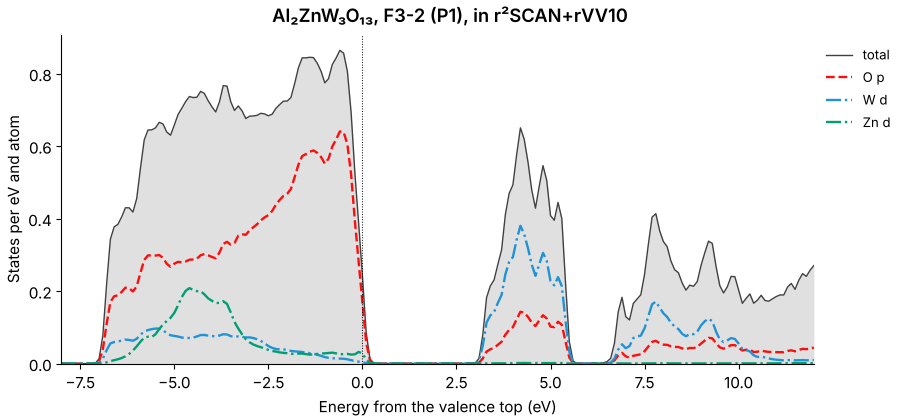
Density of states of F3-2, smeared by 0.1 eV. The gap on the k-mesh is 3.28 eV. The valence top has most weight on O p, and the conduction bottom on W d. No bands along a path were calculated for this cell of 38 atoms.

S12, an ordered state, has 38 atoms in the cell that was calculated.
Its relaxation, from the learned potential's structure, with the volume in Å³/atom, the pressure in GPa, the largest force in eV/Å and the energy in meV/atom above the last step's:
11.487 +0.99 0.488 +0.94
11.459 0.00 0.063 +0.04
11.459 -0.02 0.032 0.00
Relaxed:
P1; a 7.281, b 7.367, c 9.781, α 104.2, β 93.2, γ 119.0
Al 0.896 0.736 0.013
Al 0.060 0.456 0.989
Al 0.186 0.165 0.019
Al 0.616 0.290 0.009
Zn 0.722 0.504 0.509
Zn 0.060 0.941 0.513
W 0.403 0.017 0.248
W 0.402 0.446 0.770
W 0.084 0.522 0.283
W 0.574 0.692 0.251
W 0.235 0.770 0.767
W 0.724 0.938 0.770
O 0.751 0.810 0.141
O 0.059 0.641 0.895
O 0.779 0.207 0.891
O 0.632 0.484 0.901
O 0.161 0.975 0.126
O 0.046 0.294 0.120
O 0.193 0.490 0.675
O 0.167 0.821 0.354
O 0.327 0.552 0.365
O 0.466 0.896 0.671
O 0.615 0.618 0.670
O 0.586 0.952 0.350
O 0.457 0.399 0.126
O 0.584 0.130 0.136
O 0.892 0.529 0.107
O 0.917 0.926 0.908
O 0.208 0.343 0.896
O 0.342 0.060 0.901
O 0.756 0.704 0.390
O 0.902 0.412 0.391
O 0.882 0.018 0.644
O 0.034 0.742 0.637
O 0.459 0.246 0.391
O 0.319 0.196 0.639
O 0.488 0.765 0.877
O 0.304 0.684 0.140
Al has 6 O at 1.81–1.97 Å; Zn has 5 O at 1.94–2.13 Å; W has 6 O at 1.75–2.27 Å.
By those neighbours, the Al polyhedra share edges with one another and form sheets; the Zn polyhedra share edges with one another and form isolated groups; the W polyhedra share edges with one another and form isolated groups. All the bonds between cations and anions together form a three-dimensional network.

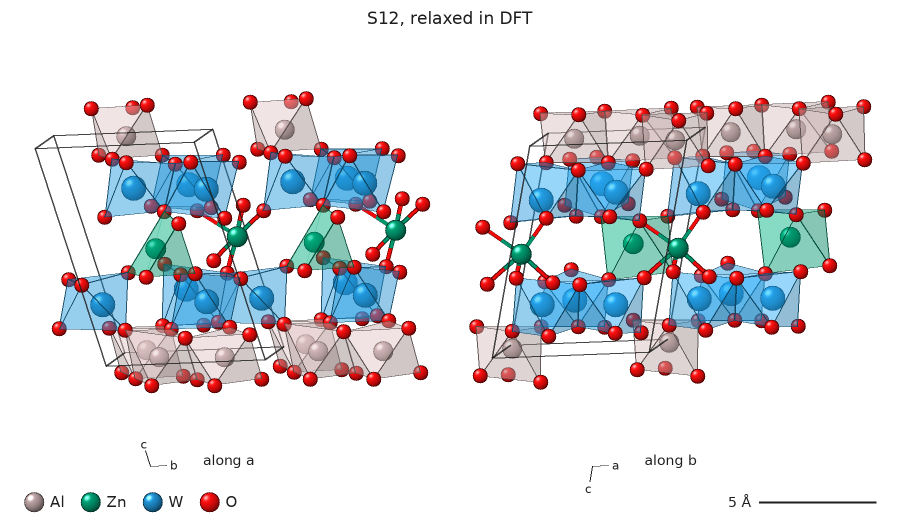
S12, relaxed in DFT, seen along a (left) and along b (right), with its conventional cell outlined. Polyhedra are drawn round Al, Zn and W where four to nine neighbours enclose it.

Volume 11.46 Å³/atom. Energy +4.0 meV/atom above DFT's lowest, where the learned potential had +4.5 above its own lowest of these.
On the final k-mesh, 4×4×3, the largest force is 0.032 eV/Å.
The gap is 3.20 eV, and the smallest direct one 3.24 eV.
The valence top lies at k = (0.500, 0.500, 0.000) in the calculated cell's axes, and is 91% O p and 4% Zn d. Its inverse masses along x, y and z are 0.35, 0.13 and 0.29 per electron mass.
The conduction bottom lies at k = (0.000, 0.500, 0.333) in the calculated cell's axes, and is 75% W d and 20% O p. Its inverse masses along x, y and z are 0.19, 0.14 and 0.03 per electron mass.
The relaxation and the bands in r²SCAN+rVV10 took 3333 s on 16 CPU cores (Intel(R) Xeon(R) Processor @ 2.80GHz).
In our DFT code, on that code's own k-mesh, r²SCAN without rVV10 gives a gap of 3.24 eV and the hybrid with 24.0% exact exchange 5.26 eV. That share is 1/ε∞, with ε∞ = 4.16 from r²SCAN's linear response for F2-1, since this one's own ε∞ wasn't calculated. Adding the shift gives 5.22 eV.
The density of states per eV and atom, smeared by 0.1 eV, against the energy in eV from the valence top. An orbital's share counts only what lies in the atoms' spheres. Energies with no states are left out. Columns: total, O p, Zn d, W d.
-6.8: 0.07 0.03 0.00 0.01
-6.6: 0.46 0.23 0.01 0.08
-6.4: 0.43 0.21 0.01 0.07
-6.2: 0.39 0.19 0.02 0.05
-6.0: 0.50 0.22 0.07 0.07
-5.8: 0.65 0.28 0.11 0.09
-5.6: 0.69 0.30 0.11 0.10
-5.4: 0.68 0.29 0.12 0.09
-5.2: 0.71 0.30 0.14 0.09
-5.0: 0.68 0.28 0.13 0.08
-4.8: 0.71 0.29 0.16 0.08
-4.6: 0.78 0.29 0.24 0.08
-4.4: 0.83 0.29 0.29 0.07
-4.2: 0.79 0.29 0.25 0.07
-4.0: 0.68 0.29 0.14 0.07
-3.8: 0.63 0.30 0.10 0.07
-3.6: 0.64 0.32 0.07 0.07
-3.4: 0.65 0.34 0.06 0.07
-3.2: 0.65 0.34 0.06 0.07
-3.0: 0.71 0.38 0.06 0.08
-2.8: 0.72 0.40 0.05 0.07
-2.6: 0.71 0.42 0.05 0.06
-2.4: 0.70 0.43 0.04 0.04
-2.2: 0.69 0.44 0.03 0.04
-2.0: 0.74 0.48 0.03 0.04
-1.8: 0.76 0.50 0.03 0.04
-1.6: 0.81 0.55 0.03 0.03
-1.4: 0.87 0.60 0.03 0.03
-1.2: 0.82 0.58 0.02 0.03
-1.0: 0.81 0.59 0.02 0.02
-0.8: 0.88 0.65 0.02 0.02
-0.6: 0.90 0.67 0.02 0.01
-0.4: 0.77 0.58 0.03 0.01
-0.2: 0.48 0.36 0.02 0.01
0.0: 0.17 0.13 0.01 0.00
0.2: 0.01 0.00 0.00 0.00
3.0: 0.01 0.00 0.00 0.01
3.2: 0.19 0.03 0.00 0.12
3.4: 0.25 0.05 0.00 0.15
3.6: 0.25 0.05 0.00 0.15
3.8: 0.36 0.07 0.00 0.22
4.0: 0.57 0.11 0.00 0.34
4.2: 0.65 0.14 0.00 0.38
4.4: 0.62 0.14 0.00 0.35
4.6: 0.54 0.13 0.00 0.30
4.8: 0.51 0.13 0.00 0.28
5.0: 0.54 0.14 0.00 0.29
5.2: 0.26 0.07 0.00 0.14
5.4: 0.02 0.01 0.00 0.01
6.2: 0.01 0.00 0.00 0.00
6.4: 0.10 0.02 0.00 0.02
6.6: 0.17 0.03 0.00 0.03
6.8: 0.20 0.03 0.00 0.04
7.0: 0.04 0.01 0.00 0.01
7.2: 0.03 0.00 0.00 0.01
7.4: 0.18 0.02 0.00 0.08
7.6: 0.21 0.03 0.00 0.09
7.8: 0.28 0.04 0.00 0.13
8.0: 0.31 0.05 0.00 0.15
8.2: 0.31 0.05 0.00 0.15
8.4: 0.26 0.04 0.00 0.12
8.6: 0.19 0.03 0.00 0.07
8.8: 0.21 0.04 0.00 0.08
9.0: 0.19 0.04 0.00 0.07
9.2: 0.25 0.05 0.00 0.10
9.4: 0.33 0.07 0.00 0.14
9.6: 0.34 0.08 0.00 0.14
9.8: 0.28 0.06 0.00 0.10
10.0: 0.18 0.04 0.00 0.05
10.2: 0.17 0.04 0.00 0.03
10.4: 0.14 0.03 0.00 0.02
10.6: 0.21 0.04 0.00 0.02
10.8: 0.20 0.04 0.00 0.02
11.0: 0.16 0.03 0.00 0.01
11.2: 0.16 0.03 0.00 0.01
11.4: 0.23 0.04 0.00 0.01
11.6: 0.24 0.04 0.00 0.01
11.8: 0.25 0.04 0.00 0.01

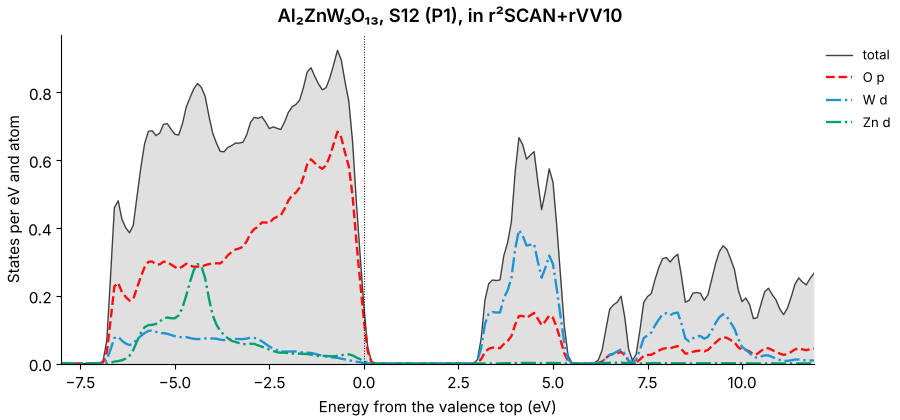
Density of states of S12, smeared by 0.1 eV. The gap on the k-mesh is 3.20 eV. The valence top has most weight on O p, and the conduction bottom on W d. No bands along a path were calculated for this cell of 38 atoms.

S13, an ordered state, has 19 atoms in the cell that was calculated.
Its relaxation, from the learned potential's structure, with the volume in Å³/atom, the pressure in GPa, the largest force in eV/Å and the energy in meV/atom above the last step's:
11.930 +0.68 0.470 +1.04
11.693 +1.16 0.446 +1.86
11.789 +0.51 0.132 +0.23
11.778 -0.11 0.246 +0.54
11.820 -0.10 0.094 +0.18
11.796 +0.14 0.051 +0.07
11.800 +0.14 0.070 +0.10
11.799 +0.20 0.017 0.00
Relaxed:
P1; a 5.110, b 5.111, c 8.765, α 99.4, β 94.7, γ 94.1
Al 0.596 0.266 0.696
Al 0.756 0.952 0.330
Zn 0.937 0.105 0.016
W 0.970 0.844 0.639
W 0.411 0.655 0.048
W 0.300 0.427 0.360
O 0.896 0.538 0.707
O 0.294 0.000 0.681
O 0.725 0.047 0.535
O 0.561 0.247 0.286
O 0.497 0.441 0.882
O 0.441 0.742 0.288
O 0.749 0.835 0.113
O 0.148 0.431 0.111
O 0.809 0.059 0.801
O 0.978 0.698 0.423
O 0.053 0.157 0.326
O 0.405 0.456 0.562
O 0.247 0.900 0.977
Al has 6 O at 1.78–2.01 Å; Zn has 4 O at 1.91–1.98 Å; W has 5 or 6 O at 1.73–2.27 Å, not counting any longer bonds.
By those neighbours, the Al polyhedra share corners with one another and form isolated groups; no two Zn share an anion; the W polyhedra share corners and edges with one another and form isolated groups. All the bonds between cations and anions together form a three-dimensional network.

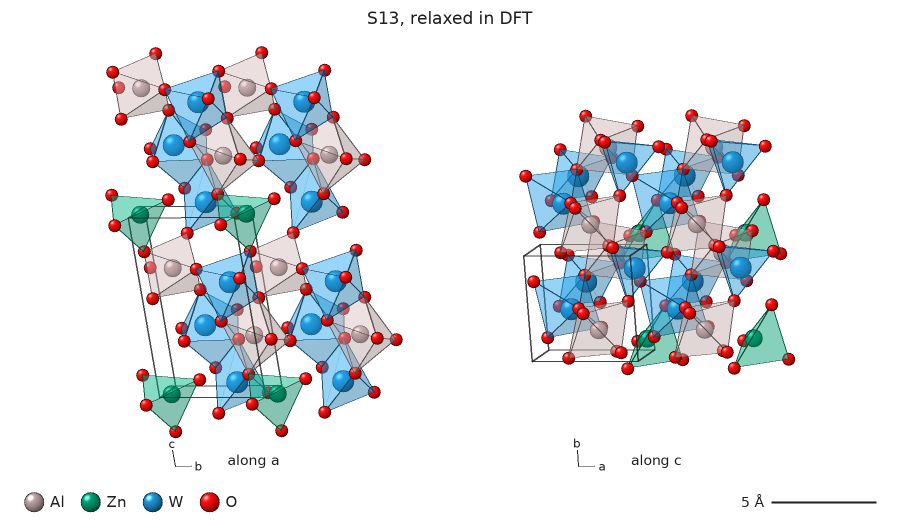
S13, relaxed in DFT, seen along a (left) and along c (right), with its conventional cell outlined. Polyhedra are drawn round Al, Zn and W.

Volume 11.80 Å³/atom. Energy +6.7 meV/atom above DFT's lowest, where the learned potential had +4.7 above its own lowest of these.
On the final k-mesh, 5×5×3, the largest force is 0.016 eV/Å.
The gap is 3.63 eV, and the smallest direct one 3.69 eV.
The valence top lies at k = (-0.200, 0.000, 0.333) in the calculated cell's axes, and is 96% O p. Its inverse masses along x, y and z are 0.33, 0.19 and 0.08 per electron mass.
The conduction bottom lies at k = (-0.400, -0.200, 0.333) in the calculated cell's axes, and is 71% W d, 16% O p and 6% Zn s. Its inverse masses along x, y and z are 0.52, 0.40 and 0.53 per electron mass.
The relaxation and the bands in r²SCAN+rVV10 took 1737 s on 16 CPU cores (Intel(R) Xeon(R) Processor).
In our DFT code, on that code's own k-mesh, r²SCAN without rVV10 gives a gap of 3.66 eV and the hybrid with 24.0% exact exchange 5.73 eV. That share is 1/ε∞, with ε∞ = 4.16 from r²SCAN's linear response for F2-1, since this one's own ε∞ wasn't calculated. Adding the shift gives 5.70 eV.
The bands nearest the valence top, in eV from it:
Γ: -1.10 -0.95 -0.84 -0.75 -0.56 -0.38 -0.10 -0.06 3.91 4.11 4.17 4.38 4.94 5.09 5.11 5.19
X: -1.08 -0.97 -0.79 -0.75 -0.63 -0.41 -0.14 -0.02 3.85 3.97 4.26 4.50 4.96 5.07 5.12 5.16
Y: -1.07 -0.90 -0.82 -0.74 -0.59 -0.50 -0.30 -0.12 3.63 4.14 4.32 4.40 4.62 4.95 5.08 5.20
Z: -1.01 -0.83 -0.69 -0.64 -0.55 -0.43 -0.30 -0.21 3.87 4.07 4.29 4.56 4.70 4.88 5.03 5.15
R_2: -1.06 -1.04 -0.94 -0.84 -0.78 -0.66 -0.52 -0.10 3.84 4.30 4.37 4.51 4.69 5.02 5.21 5.24
T_2: -1.13 -0.98 -0.83 -0.82 -0.76 -0.67 -0.59 -0.14 3.88 4.22 4.33 4.57 4.72 4.92 5.19 5.25
U_2: -1.02 -0.94 -0.78 -0.70 -0.52 -0.48 -0.29 -0.22 3.84 4.08 4.32 4.55 4.75 4.84 5.01 5.19
V_2: -0.97 -0.94 -0.86 -0.68 -0.52 -0.44 -0.34 -0.14 3.75 3.97 4.22 4.54 4.65 4.93 5.14 5.18
0.5 of the way from Γ to X: -1.06 -0.94 -0.85 -0.76 -0.58 -0.39 -0.12 -0.04 3.89 4.00 4.24 4.44 4.95 5.08 5.11 5.17
0.5 of the way from Y to Γ: -1.02 -0.93 -0.84 -0.78 -0.59 -0.45 -0.30 -0.02 3.73 4.12 4.32 4.42 4.67 5.02 5.11 5.21
0.5 of the way from Γ to Z: -1.03 -0.94 -0.81 -0.76 -0.52 -0.41 -0.21 -0.11 3.90 4.05 4.23 4.46 4.85 4.98 5.08 5.18
0.5 of the way from R_2 to Γ: -1.10 -0.99 -0.90 -0.76 -0.65 -0.52 -0.34 -0.03 3.84 4.21 4.34 4.42 4.86 5.04 5.08 5.16
0.5 of the way from Γ to T_2: -1.05 -0.97 -0.86 -0.78 -0.64 -0.51 -0.35 -0.03 3.83 4.19 4.27 4.51 4.87 4.98 5.08 5.21
0.5 of the way from U_2 to Γ: -1.06 -0.96 -0.75 -0.72 -0.53 -0.42 -0.25 -0.10 3.85 4.03 4.31 4.43 4.86 4.97 5.06 5.18
0.5 of the way from Γ to V_2: -1.11 -0.94 -0.79 -0.74 -0.63 -0.50 -0.28 -0.01 3.68 4.10 4.27 4.54 4.69 4.99 5.16 5.20
The density of states per eV and atom, smeared by 0.1 eV, against the energy in eV from the valence top. An orbital's share counts only what lies in the atoms' spheres. Energies with no states are left out. Columns: total, O p, Zn d, W d.
-7.0: 0.02 0.01 0.00 0.00
-6.8: 0.25 0.13 0.01 0.03
-6.6: 0.27 0.14 0.01 0.03
-6.4: 0.32 0.16 0.01 0.05
-6.2: 0.29 0.15 0.01 0.05
-6.0: 0.41 0.20 0.04 0.07
-5.8: 0.64 0.29 0.11 0.10
-5.6: 0.60 0.26 0.14 0.08
-5.4: 0.58 0.25 0.12 0.07
-5.2: 0.75 0.32 0.15 0.10
-5.0: 0.74 0.30 0.17 0.09
-4.8: 0.79 0.31 0.20 0.09
-4.6: 0.84 0.33 0.24 0.09
-4.4: 0.80 0.32 0.22 0.09
-4.2: 0.81 0.35 0.17 0.11
-4.0: 0.77 0.35 0.13 0.11
-3.8: 0.83 0.39 0.12 0.12
-3.6: 0.78 0.37 0.10 0.11
-3.4: 0.64 0.31 0.08 0.09
-3.2: 0.58 0.29 0.06 0.07
-3.0: 0.63 0.33 0.06 0.06
-2.8: 0.69 0.38 0.06 0.06
-2.6: 0.65 0.37 0.04 0.05
-2.4: 0.58 0.35 0.04 0.04
-2.2: 0.62 0.38 0.04 0.03
-2.0: 0.68 0.42 0.04 0.03
-1.8: 0.74 0.49 0.03 0.03
-1.6: 0.86 0.58 0.03 0.03
-1.4: 0.93 0.64 0.03 0.03
-1.2: 0.94 0.66 0.03 0.02
-1.0: 0.97 0.70 0.03 0.02
-0.8: 0.97 0.71 0.03 0.01
-0.6: 0.87 0.64 0.03 0.01
-0.4: 0.58 0.43 0.02 0.01
-0.2: 0.45 0.35 0.01 0.00
0.0: 0.26 0.20 0.00 0.00
0.2: 0.01 0.01 0.00 0.00
3.6: 0.09 0.01 0.00 0.05
3.8: 0.35 0.06 0.00 0.20
4.0: 0.35 0.06 0.00 0.20
4.2: 0.48 0.09 0.00 0.27
4.4: 0.57 0.12 0.00 0.33
4.6: 0.46 0.10 0.00 0.26
4.8: 0.41 0.09 0.00 0.23
5.0: 0.71 0.18 0.00 0.39
5.2: 0.70 0.18 0.00 0.38
5.4: 0.08 0.02 0.00 0.04
5.6: 0.01 0.00 0.00 0.00
5.8: 0.08 0.02 0.00 0.03
6.0: 0.44 0.10 0.00 0.18
6.2: 0.50 0.12 0.00 0.20
6.4: 0.36 0.08 0.00 0.16
6.6: 0.19 0.04 0.00 0.08
6.8: 0.12 0.02 0.00 0.03
7.0: 0.23 0.04 0.00 0.07
7.2: 0.15 0.03 0.00 0.05
7.4: 0.16 0.03 0.00 0.06
7.6: 0.23 0.04 0.00 0.09
7.8: 0.13 0.02 0.00 0.05
8.0: 0.20 0.03 0.00 0.07
8.2: 0.32 0.06 0.00 0.12
8.4: 0.29 0.06 0.00 0.11
8.6: 0.28 0.06 0.00 0.10
8.8: 0.30 0.06 0.00 0.11
9.0: 0.24 0.05 0.00 0.08
9.2: 0.30 0.07 0.00 0.10
9.4: 0.16 0.03 0.00 0.04
9.6: 0.16 0.03 0.00 0.01
9.8: 0.12 0.02 0.00 0.01
10.0: 0.13 0.02 0.00 0.01
10.2: 0.12 0.02 0.00 0.01
10.4: 0.05 0.01 0.00 0.00
10.6: 0.19 0.03 0.00 0.01
10.8: 0.26 0.04 0.00 0.01
11.0: 0.26 0.04 0.00 0.01
11.2: 0.21 0.04 0.00 0.01
11.4: 0.20 0.03 0.00 0.01
11.6: 0.22 0.04 0.00 0.01
11.8: 0.27 0.05 0.00 0.01
12.0: 0.28 0.05 0.00 0.01

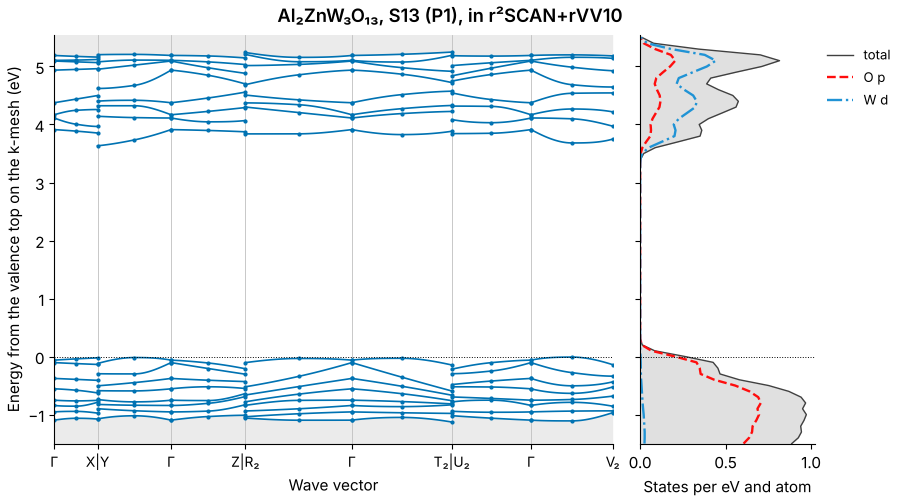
Bands and density of states of S13, in its cell of 19 atoms. The gap is 3.63 eV and indirect. The valence top lies at k = (-0.20, 0.00, 0.33) in the calculated cell's axes with most weight on O p, and the conduction bottom at k = (-0.40, -0.20, 0.33) in the calculated cell's axes with most on W d. Dots are calculated levels and lines join them in order of energy; only 16 bands round the valence top were kept, and any others lie in the grey areas.

S162, an ordered state, has 19 atoms in the cell that was calculated.
Relaxed:
P1; a 5.523, b 6.629, c 7.366, α 103.5, β 94.0, γ 100.8
Al 0.177 0.729 0.336
Al 0.824 0.247 0.662
Zn 0.248 0.619 0.874
W 0.711 0.732 0.619
W 0.294 0.281 0.413
W 0.756 0.425 0.118
O 0.077 0.615 0.096
O 0.804 0.251 0.900
O 0.387 0.600 0.429
O 0.518 0.794 0.794
O 0.138 0.353 0.640
O 0.870 0.620 0.374
O 0.547 0.555 0.033
O 0.993 0.745 0.753
O 0.621 0.400 0.595
O 0.269 0.004 0.412
O 0.532 0.257 0.227
O 0.758 0.980 0.545
O 0.035 0.267 0.254
Al has 4 O at 1.74–1.78 Å; Zn has 5 O at 1.92–2.12 Å; W has 5 or 6 O at 1.73–2.12 Å, not counting any longer bonds.
By those neighbours, no two Al share an anion; no two Zn share an anion; the W polyhedra share corners and edges with one another and form isolated groups. All the bonds between cations and anions together form a three-dimensional network.
Volume 13.46 Å³/atom. Energy +36.5 meV/atom above DFT's lowest, where the learned potential had +21.8 above its own lowest of these.
On the final k-mesh, 4×4×3, the largest force is 0.007 eV/Å.
The gap is 3.22 eV, and the smallest direct one 3.25 eV.
The valence top lies at Y, and is 94% O p. Its inverse masses along x, y and z are 0.57, 0.09 and 0.44 per electron mass.
The conduction bottom lies at T_2, and is 74% W d and 21% O p. Its inverse masses along x, y and z are 0.18, 0.23 and 0.18 per electron mass.
The relaxation and the bands in r²SCAN+rVV10 took 1779 s on 16 CPU cores (AMD EPYC).
In our DFT code, on that code's own k-mesh, r²SCAN without rVV10 gives a gap of 3.29 eV and the hybrid with 24.0% exact exchange 5.31 eV. That share is 1/ε∞, with ε∞ = 4.16 from r²SCAN's linear response for F2-1, since this one's own ε∞ wasn't calculated. Adding the shift gives 5.24 eV.

S19, an ordered state, has 38 atoms in the cell that was calculated.
Its relaxation, from the learned potential's structure, with the volume in Å³/atom, the pressure in GPa, the largest force in eV/Å and the energy in meV/atom above the last step's:
11.527 +0.98 0.482 +1.16
11.473 -0.04 0.125 +0.23
11.493 -0.42 0.162 +0.53
11.479 -0.01 0.055 +0.05
11.473 +0.02 0.043 +0.03
11.470 -0.02 0.022 0.00
Relaxed:
P1; a 7.307, b 7.369, c 9.751, α 97.0, β 102.2, γ 118.4
Al 0.769 0.007 0.982
Al 0.217 0.291 0.985
Al 0.733 0.415 0.465
Al 0.332 0.726 0.978
Zn 0.076 0.223 0.482
Zn 0.455 0.797 0.487
W 0.318 0.006 0.735
W 0.212 0.001 0.225
W 0.519 0.527 0.750
W 0.826 0.331 0.746
W 0.708 0.690 0.229
W 0.020 0.496 0.209
O 0.916 0.189 0.862
O 0.627 0.830 0.100
O 0.796 0.245 0.096
O 0.314 0.928 0.092
O 0.217 0.082 0.870
O 0.743 0.776 0.863
O 0.997 0.974 0.329
O 0.283 0.211 0.639
O 0.690 0.484 0.629
O 0.841 0.536 0.334
O 0.254 0.806 0.327
O 0.545 0.048 0.638
O 0.057 0.587 0.840
O 0.474 0.914 0.872
O 0.347 0.490 0.877
O 0.195 0.526 0.086
O 0.069 0.104 0.093
O 0.488 0.430 0.123
O 0.877 0.298 0.557
O 0.392 0.604 0.614
O 0.132 0.411 0.349
O 0.625 0.736 0.383
O 0.100 0.775 0.615
O 0.454 0.229 0.354
O 0.922 0.686 0.128
O 0.635 0.346 0.842
Al has 4 or 6 O at 1.75–1.98 Å; Zn has 4 O at 1.93–2.02 Å; W has 5 or 6 O at 1.72–2.17 Å, not counting any longer bonds.
By those neighbours, the Al polyhedra share edges with one another and form isolated groups and chains; no two Zn share an anion; the W polyhedra share corners and edges with one another and form isolated groups. All the bonds between cations and anions together form a three-dimensional network.

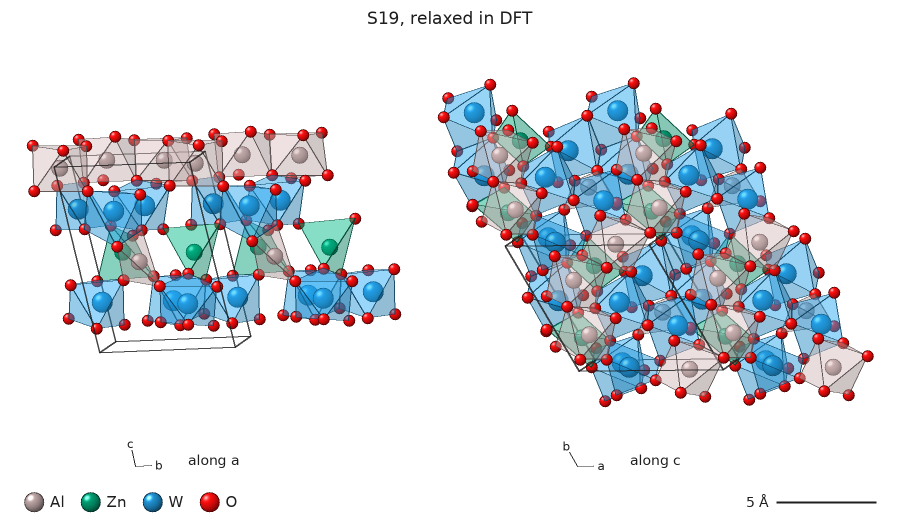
S19, relaxed in DFT, seen along a (left) and along c (right), with its conventional cell outlined. Polyhedra are drawn round Al, Zn and W.

Volume 11.47 Å³/atom. Energy +9.1 meV/atom above DFT's lowest, where the learned potential had +6.7 above its own lowest of these.
On the final k-mesh, 4×4×3, the largest force is 0.028 eV/Å.
The gap is 3.43 eV, and the smallest direct one 3.45 eV.
The valence top lies at k = (0.500, 0.000, 0.333) in the calculated cell's axes, and is 95% O p. Its inverse masses along x, y and z are -0.03, 0.14 and 0.06 per electron mass.
The conduction bottom lies at k = (0.250, 0.000, 0.000) in the calculated cell's axes, and is 74% W d and 19% O p. Its inverse masses along x, y and z are 0.20, 0.11 and 0.18 per electron mass.
The relaxation and the bands in r²SCAN+rVV10 took 4128 s on 16 CPU cores (AMD EPYC).
In our DFT code, on that code's own k-mesh, r²SCAN without rVV10 gives a gap of 3.44 eV and the hybrid with 24.0% exact exchange 5.48 eV. That share is 1/ε∞, with ε∞ = 4.16 from r²SCAN's linear response for F2-1, since this one's own ε∞ wasn't calculated. Adding the shift gives 5.47 eV.
The density of states per eV and atom, smeared by 0.1 eV, against the energy in eV from the valence top. An orbital's share counts only what lies in the atoms' spheres. Energies with no states are left out. Columns: total, O p, Zn d, W d.
-7.0: 0.02 0.01 0.00 0.00
-6.8: 0.19 0.10 0.00 0.03
-6.6: 0.32 0.16 0.00 0.06
-6.4: 0.32 0.16 0.01 0.05
-6.2: 0.34 0.17 0.01 0.05
-6.0: 0.55 0.26 0.04 0.09
-5.8: 0.69 0.32 0.08 0.11
-5.6: 0.67 0.31 0.09 0.10
-5.4: 0.75 0.34 0.13 0.10
-5.2: 0.71 0.31 0.13 0.09
-5.0: 0.66 0.28 0.13 0.07
-4.8: 0.65 0.27 0.14 0.07
-4.6: 0.67 0.27 0.17 0.07
-4.4: 0.69 0.25 0.23 0.06
-4.2: 0.76 0.27 0.27 0.06
-4.0: 0.69 0.27 0.20 0.06
-3.8: 0.70 0.30 0.15 0.07
-3.6: 0.69 0.33 0.11 0.08
-3.4: 0.70 0.35 0.09 0.08
-3.2: 0.74 0.39 0.08 0.08
-3.0: 0.71 0.38 0.06 0.08
-2.8: 0.73 0.40 0.06 0.07
-2.6: 0.70 0.41 0.04 0.06
-2.4: 0.66 0.40 0.04 0.05
-2.2: 0.67 0.42 0.03 0.04
-2.0: 0.78 0.50 0.04 0.04
-1.8: 0.78 0.51 0.03 0.03
-1.6: 0.80 0.54 0.03 0.03
-1.4: 0.79 0.54 0.03 0.03
-1.2: 0.78 0.55 0.03 0.02
-1.0: 0.80 0.57 0.02 0.02
-0.8: 0.86 0.62 0.02 0.02
-0.6: 0.89 0.66 0.02 0.02
-0.4: 0.70 0.52 0.02 0.01
-0.2: 0.62 0.46 0.03 0.01
0.0: 0.36 0.27 0.01 0.00
0.2: 0.02 0.02 0.00 0.00
3.2: 0.01 0.00 0.00 0.00
3.4: 0.20 0.04 0.00 0.12
3.6: 0.46 0.09 0.00 0.28
3.8: 0.41 0.08 0.00 0.25
4.0: 0.55 0.11 0.00 0.33
4.2: 0.63 0.14 0.00 0.37
4.4: 0.51 0.12 0.00 0.29
4.6: 0.55 0.13 0.00 0.31
4.8: 0.52 0.13 0.00 0.29
5.0: 0.25 0.06 0.00 0.14
5.2: 0.29 0.07 0.00 0.16
5.4: 0.16 0.04 0.00 0.09
5.6: 0.18 0.05 0.00 0.09
5.8: 0.01 0.00 0.00 0.00
6.0: 0.01 0.00 0.00 0.00
6.2: 0.04 0.01 0.00 0.00
6.4: 0.11 0.02 0.00 0.02
6.6: 0.10 0.02 0.00 0.02
6.8: 0.03 0.00 0.00 0.01
7.0: 0.18 0.02 0.00 0.07
7.2: 0.27 0.04 0.00 0.11
7.4: 0.26 0.04 0.00 0.10
7.6: 0.14 0.02 0.00 0.06
7.8: 0.18 0.03 0.00 0.07
8.0: 0.22 0.03 0.00 0.09
8.2: 0.30 0.05 0.00 0.12
8.4: 0.28 0.04 0.00 0.10
8.6: 0.29 0.05 0.00 0.11
8.8: 0.31 0.06 0.00 0.12
9.0: 0.28 0.05 0.00 0.11
9.2: 0.20 0.04 0.00 0.07
9.4: 0.23 0.05 0.00 0.08
9.6: 0.31 0.07 0.00 0.11
9.8: 0.26 0.06 0.00 0.08
10.0: 0.27 0.06 0.00 0.07
10.2: 0.22 0.05 0.00 0.05
10.4: 0.26 0.06 0.00 0.04
10.6: 0.22 0.05 0.00 0.03
10.8: 0.25 0.05 0.00 0.02
11.0: 0.22 0.04 0.00 0.02
11.2: 0.20 0.04 0.00 0.01
11.4: 0.19 0.03 0.00 0.01
11.6: 0.26 0.05 0.00 0.01
11.8: 0.25 0.04 0.00 0.01

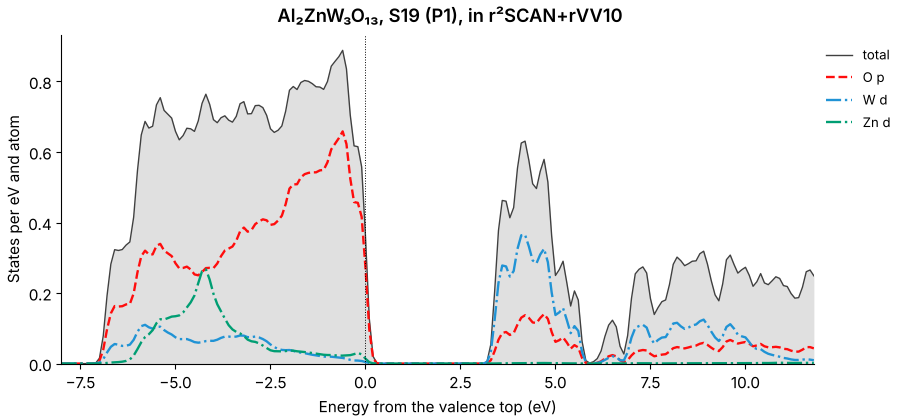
Density of states of S19, smeared by 0.1 eV. The gap on the k-mesh is 3.43 eV. The valence top has most weight on O p, and the conduction bottom on W d. No bands along a path were calculated for this cell of 38 atoms.

S202, an ordered state, has 38 atoms in the cell that was calculated.
Relaxed:
P1; a 5.485, b 9.664, c 11.954, α 108.1, β 90.0, γ 90.0
Al 0.591 0.409 0.012
Al 0.122 0.764 0.470
Al 0.148 0.909 0.012
Al 0.616 0.264 0.469
Zn 0.066 0.557 0.934
Zn 0.673 0.057 0.933
W 0.126 0.491 0.615
W 0.631 0.536 0.323
W 0.130 0.267 0.026
W 0.613 0.991 0.615
W 0.106 0.035 0.323
W 0.609 0.767 0.026
O 0.093 0.537 0.769
O 0.611 0.375 0.364
O 0.876 0.815 0.951
O 0.065 0.336 0.173
O 0.606 0.495 0.167
O 0.119 0.654 0.575
O 0.885 0.374 0.545
O 0.828 0.127 0.371
O 0.862 0.315 0.951
O 0.706 0.570 0.974
O 0.271 0.725 0.021
O 0.853 0.873 0.546
O 0.909 0.627 0.372
O 0.643 0.038 0.769
O 0.124 0.875 0.364
O 0.281 0.420 0.971
O 0.674 0.837 0.173
O 0.133 0.995 0.167
O 0.623 0.154 0.575
O 0.331 0.901 0.570
O 0.391 0.654 0.391
O 0.458 0.920 0.971
O 0.468 0.225 0.021
O 0.033 0.070 0.974
O 0.407 0.400 0.571
O 0.346 0.153 0.391
Al has 5 or 6 O at 1.78–1.93 Å; Zn has 4 O at 1.92–2.03 Å; W has 4 or 5 O at 1.71–1.98 Å, not counting any longer bonds.
By those neighbours, no two Al share an anion; no two Zn share an anion; no two W share an anion. All the bonds between cations and anions together form a three-dimensional network.
Volume 15.85 Å³/atom. Energy +46.2 meV/atom above DFT's lowest, where the learned potential had +25.2 above its own lowest of these.
On the final k-mesh, 4×3×2, the largest force is 0.038 eV/Å.
The gap is 3.78 eV, and the smallest direct one 3.82 eV.
The valence top lies at k = (0.000, 0.000, 0.500) in the calculated cell's axes, and is 79% O p and 15% Zn d. Its inverse masses along x, y and z are 0.07, 0.55 and 0.07 per electron mass.
The conduction bottom lies at k = (0.500, 0.000, 0.000) in the calculated cell's axes, and is 72% W d, 15% O p and 8% Zn s. Its inverse masses along x, y and z are 0.25, 0.30 and 0.01 per electron mass.
The relaxation and the bands in r²SCAN+rVV10 took 6561 s on 16 CPU cores (Intel(R) Xeon(R) Processor).
In our DFT code, on that code's own k-mesh, r²SCAN without rVV10 gives a gap of 3.81 eV and the hybrid with 24.0% exact exchange 6.00 eV. That share is 1/ε∞, with ε∞ = 4.16 from r²SCAN's linear response for F2-1, since this one's own ε∞ wasn't calculated. Adding the shift gives 5.97 eV.

S244, an ordered state, has 38 atoms in the cell that was calculated.
Relaxed:
P1; a 5.434, b 9.625, c 11.952, α 108.3, β 93.9, γ 91.1
Al 0.526 0.444 0.985
Al 0.509 0.659 0.534
Al 0.127 0.945 0.987
Al 0.004 0.161 0.533
Zn 0.079 0.340 0.078
Zn 0.571 0.826 0.075
W 0.467 0.925 0.387
W 0.031 0.894 0.679
W 0.014 0.638 0.973
W 0.988 0.427 0.387
W 0.539 0.394 0.683
W 0.631 0.140 0.975
O 0.474 0.886 0.232
O 0.054 0.061 0.646
O 0.936 0.106 0.037
O 0.928 0.550 0.826
O 0.464 0.421 0.832
O 0.473 0.757 0.419
O 0.193 0.018 0.432
O 0.290 0.283 0.596
O 0.722 0.609 0.044
O 0.789 0.323 0.970
O 0.392 0.292 0.024
O 0.281 0.511 0.443
O 0.257 0.774 0.610
O 0.960 0.394 0.231
O 0.534 0.560 0.647
O 0.229 0.533 0.038
O 0.585 0.048 0.827
O 0.077 0.926 0.835
O 0.958 0.259 0.419
O 0.759 0.547 0.453
O 0.743 0.803 0.622
O 0.428 0.033 0.042
O 0.281 0.763 0.963
O 0.897 0.839 0.031
O 0.724 0.039 0.463
O 0.805 0.294 0.635
Al has 5 or 6 O at 1.77–1.90 Å; Zn has 4 O at 1.88–2.22 Å (uncounted ones from 2.25); W has 4 or 5 O at 1.71–1.98 Å, not counting any longer bonds.
By those neighbours, no two Al share an anion; no two Zn share an anion; no two W share an anion. All the bonds between cations and anions together form a three-dimensional network.
Volume 15.57 Å³/atom. Energy +47.9 meV/atom above DFT's lowest, where the learned potential had +28.3 above its own lowest of these.
On the final k-mesh, 4×3×2, the largest force is 0.037 eV/Å.
The gap is 3.71 eV, and the smallest direct one 3.74 eV.
The valence top lies at k = (0.000, 0.333, 0.500) in the calculated cell's axes, and is 82% O p and 12% Zn d. Its inverse masses along x, y and z are 0.82, 0.10 and 0.03 per electron mass.
The conduction bottom lies at k = (0.000, 0.000, 0.500) in the calculated cell's axes, and is 71% W d, 16% O p and 7% Zn s. Its inverse masses along x, y and z are 0.38, 0.24 and 0.00 per electron mass.
The relaxation and the bands in r²SCAN+rVV10 took 8418 s on 16 CPU cores (AMD EPYC).
In our DFT code, on that code's own k-mesh, r²SCAN without rVV10 gives a gap of 3.71 eV and the hybrid with 24.0% exact exchange 5.90 eV. That share is 1/ε∞, with ε∞ = 4.16 from r²SCAN's linear response for F2-1, since this one's own ε∞ wasn't calculated. Adding the shift gives 5.90 eV.

S39, an ordered state, has 57 atoms in the cell that was calculated.
Relaxed:
P1; a 7.573, b 10.402, c 10.408, α 60.2, β 68.9, γ 76.1
Al 0.361 0.732 0.816
Al 0.208 0.426 0.905
Al 0.879 0.730 0.502
Al 0.860 0.414 0.577
Al 0.710 0.733 0.130
Al 0.524 0.422 0.244
Zn 0.317 0.991 0.346
Zn 0.987 0.980 0.023
Zn 0.657 0.979 0.690
W 0.754 0.310 0.957
W 0.457 0.645 0.529
W 0.413 0.065 0.977
W 0.422 0.310 0.625
W 0.125 0.643 0.211
W 0.085 0.064 0.646
W 0.081 0.312 0.291
W 0.791 0.639 0.879
W 0.741 0.072 0.311
O 0.612 0.439 0.611
O 0.569 0.142 0.742
O 0.276 0.792 0.493
O 0.617 0.494 0.928
O 0.589 0.209 0.969
O 0.577 0.776 0.815
O 0.302 0.279 0.855
O 0.324 0.593 0.776
O 0.263 0.909 0.700
O 0.231 0.678 0.011
O 0.270 0.064 0.154
O 0.921 0.204 0.305
O 0.931 0.984 0.616
O 0.272 0.450 0.281
O 0.226 0.359 0.094
O 0.248 0.746 0.232
O 0.286 0.496 0.590
O 0.255 0.207 0.639
O 0.628 0.721 0.558
O 0.969 0.273 0.523
O 0.964 0.586 0.447
O 0.921 0.914 0.360
O 0.913 0.690 0.677
O 0.944 0.060 0.824
O 0.893 0.363 0.758
O 0.594 0.992 0.276
O 0.953 0.457 0.940
O 0.904 0.148 0.071
O 0.881 0.749 0.925
O 0.940 0.489 0.259
O 0.236 0.148 0.408
O 0.908 0.780 0.158
O 0.635 0.280 0.188
O 0.634 0.589 0.113
O 0.591 0.913 0.034
O 0.575 0.675 0.334
O 0.604 0.054 0.495
O 0.556 0.355 0.427
O 0.262 0.984 0.946
Al has 4 or 5 O at 1.75–2.00 Å; Zn has 4 O at 1.88–1.96 Å; W has 5 or 6 O at 1.71–2.22 Å (uncounted ones from 2.30).
By those neighbours, the Al polyhedra share corners with one another and form isolated groups; no two Zn share an anion; the W polyhedra share corners and edges with one another and form chains. All the bonds between cations and anions together form a three-dimensional network.
Volume 11.61 Å³/atom. Energy +16.4 meV/atom above DFT's lowest, where the learned potential had +10.4 above its own lowest of these.
On the final k-mesh, 4×3×3, the largest force is 0.027 eV/Å.
The gap is 3.59 eV, and the smallest direct one 3.60 eV.
The valence top lies at k = (0.000, 0.000, 0.000) in the calculated cell's axes, and is 94% O p and 4% Zn d. Its inverse masses along x, y and z are 0.08, 0.21 and -0.06 per electron mass.
The conduction bottom lies at k = (0.000, 0.333, 0.000) in the calculated cell's axes, and is 73% W d and 20% O p. Its inverse masses along x, y and z are 0.10, 0.03 and 0.12 per electron mass.
The relaxation and the bands in r²SCAN+rVV10 took 10231 s on 16 CPU cores (Intel(R) Xeon(R) Processor @ 2.80GHz).
In our DFT code, on that code's own k-mesh, r²SCAN without rVV10 gives a gap of 3.59 eV and the hybrid with 24.0% exact exchange 5.68 eV. That share is 1/ε∞, with ε∞ = 4.16 from r²SCAN's linear response for F2-1, since this one's own ε∞ wasn't calculated. Adding the shift gives 5.68 eV.

S4, an ordered state, has 38 atoms in the cell that was calculated.
Its relaxation, from the learned potential's structure, with the volume in Å³/atom, the pressure in GPa, the largest force in eV/Å and the energy in meV/atom above the last step's:
11.643 +0.97 0.477 +1.24
11.655 +0.05 0.110 +0.08
11.646 -0.13 0.058 +0.04
11.648 -0.01 0.028 0.00
Relaxed:
P1; a 7.301, b 7.384, c 9.587, α 80.3, β 80.2, γ 60.8
Al 0.993 0.751 0.041
Al 0.276 0.920 0.015
Al 0.820 0.198 0.017
Al 0.707 0.628 0.014
Zn 0.621 0.298 0.514
Zn 0.898 0.539 0.517
W 0.069 0.291 0.251
W 0.471 0.531 0.786
W 0.554 0.975 0.265
W 0.382 0.478 0.253
W 0.153 0.345 0.783
W 0.975 0.856 0.748
O 0.211 0.713 0.134
O 0.311 0.115 0.887
O 0.798 0.812 0.911
O 0.478 0.705 0.907
O 0.056 0.132 0.124
O 0.776 0.988 0.135
O 0.384 0.383 0.678
O 0.272 0.049 0.349
O 0.547 0.191 0.360
O 0.972 0.651 0.666
O 0.244 0.800 0.685
O 0.132 0.470 0.355
O 0.635 0.422 0.126
O 0.924 0.553 0.133
O 0.500 0.846 0.125
O 0.033 0.966 0.922
O 0.620 0.294 0.893
O 0.899 0.407 0.908
O 0.428 0.573 0.391
O 0.700 0.773 0.387
O 0.814 0.073 0.640
O 0.097 0.263 0.643
O 0.861 0.326 0.387
O 0.658 0.523 0.640
O 0.182 0.566 0.889
O 0.347 0.274 0.153
Al has 6 O at 1.82–2.01 Å; Zn has 5 or 6 O at 1.95–2.30 Å (uncounted ones from 2.35); W has 5 or 6 O at 1.74–2.20 Å, not counting any longer bonds.
By those neighbours, the Al polyhedra share edges with one another and form sheets; the Zn polyhedra share corners with one another and form isolated groups; the W polyhedra share corners and edges with one another and form isolated groups. All the bonds between cations and anions together form a three-dimensional network.

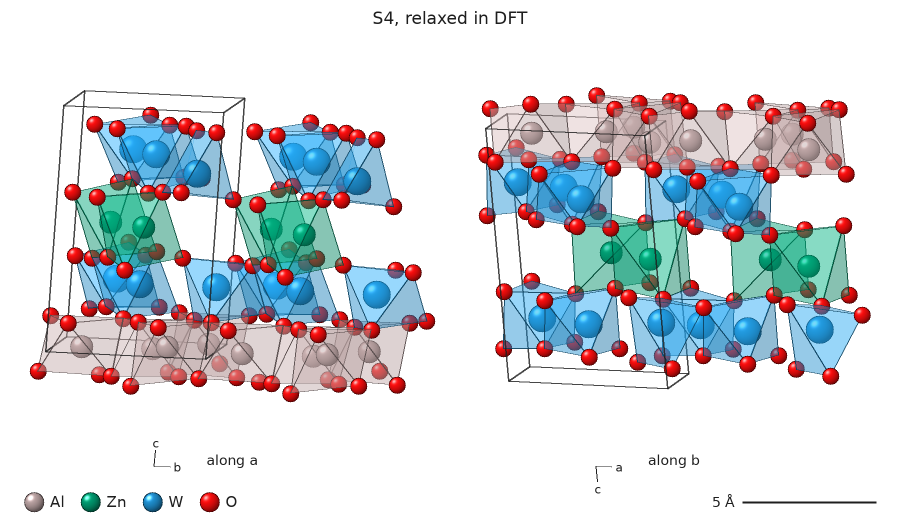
S4, relaxed in DFT, seen along a (left) and along b (right), with its conventional cell outlined. Polyhedra are drawn round Al, Zn and W.

Volume 11.65 Å³/atom. Energy +5.0 meV/atom above DFT's lowest, where the learned potential had +1.3 above its own lowest of these.
On the final k-mesh, 4×4×3, the largest force is 0.029 eV/Å.
The gap is 3.26 eV, and the smallest direct one 3.29 eV.
The valence top lies at k = (0.500, 0.000, 0.000) in the calculated cell's axes, and is 87% O p and 9% Zn d. Its inverse masses along x, y and z are 0.30, 0.29 and 0.16 per electron mass.
The conduction bottom lies at k = (0.000, 0.500, 0.333) in the calculated cell's axes, and is 74% W d and 21% O p. Its inverse masses along x, y and z are 0.05, 0.09 and 0.01 per electron mass.
The relaxation and the bands in r²SCAN+rVV10 took 1502 s on 16 CPU cores (AMD EPYC).
In our DFT code, on that code's own k-mesh, r²SCAN without rVV10 gives a gap of 3.30 eV and the hybrid with 24.0% exact exchange 5.33 eV. That share is 1/ε∞, with ε∞ = 4.16 from r²SCAN's linear response for F2-1, since this one's own ε∞ wasn't calculated. Adding the shift gives 5.29 eV.
The density of states per eV and atom, smeared by 0.1 eV, against the energy in eV from the valence top. An orbital's share counts only what lies in the atoms' spheres. Energies with no states are left out. Columns: total, O p, Zn d, W d.
-6.8: 0.10 0.05 0.00 0.02
-6.6: 0.39 0.19 0.00 0.06
-6.4: 0.37 0.19 0.01 0.06
-6.2: 0.38 0.19 0.01 0.06
-6.0: 0.43 0.21 0.02 0.07
-5.8: 0.53 0.25 0.05 0.08
-5.6: 0.63 0.29 0.08 0.10
-5.4: 0.68 0.31 0.10 0.09
-5.2: 0.75 0.34 0.11 0.10
-5.0: 0.67 0.30 0.11 0.09
-4.8: 0.64 0.28 0.12 0.08
-4.6: 0.63 0.26 0.15 0.06
-4.4: 0.64 0.25 0.17 0.06
-4.2: 0.72 0.27 0.23 0.06
-4.0: 0.82 0.30 0.27 0.07
-3.8: 0.81 0.32 0.23 0.08
-3.6: 0.75 0.34 0.15 0.08
-3.4: 0.70 0.34 0.10 0.07
-3.2: 0.65 0.33 0.08 0.07
-3.0: 0.67 0.36 0.07 0.07
-2.8: 0.74 0.40 0.07 0.08
-2.6: 0.68 0.39 0.05 0.06
-2.4: 0.72 0.42 0.05 0.05
-2.2: 0.70 0.43 0.04 0.04
-2.0: 0.72 0.46 0.04 0.04
-1.8: 0.79 0.51 0.03 0.04
-1.6: 0.78 0.52 0.03 0.04
-1.4: 0.84 0.57 0.03 0.03
-1.2: 0.85 0.59 0.03 0.03
-1.0: 0.89 0.63 0.04 0.02
-0.8: 0.86 0.61 0.04 0.02
-0.6: 0.88 0.64 0.04 0.02
-0.4: 0.81 0.60 0.03 0.01
-0.2: 0.65 0.49 0.02 0.01
0.0: 0.26 0.19 0.01 0.00
0.2: 0.01 0.01 0.00 0.00
3.2: 0.15 0.03 0.00 0.09
3.4: 0.29 0.06 0.00 0.18
3.6: 0.18 0.03 0.00 0.11
3.8: 0.20 0.04 0.00 0.12
4.0: 0.44 0.09 0.00 0.26
4.2: 0.68 0.14 0.00 0.40
4.4: 0.60 0.13 0.00 0.35
4.6: 0.57 0.14 0.00 0.33
4.8: 0.62 0.15 0.00 0.35
5.0: 0.39 0.10 0.00 0.22
5.2: 0.26 0.07 0.00 0.14
5.4: 0.07 0.02 0.00 0.04
5.6: 0.08 0.02 0.00 0.04
5.8: 0.18 0.05 0.00 0.09
6.0: 0.01 0.00 0.00 0.00
6.8: 0.03 0.00 0.00 0.01
7.0: 0.20 0.03 0.00 0.07
7.2: 0.22 0.03 0.00 0.07
7.4: 0.19 0.03 0.00 0.07
7.6: 0.19 0.03 0.00 0.08
7.8: 0.30 0.04 0.00 0.13
8.0: 0.34 0.05 0.00 0.15
8.2: 0.29 0.04 0.00 0.13
8.4: 0.26 0.04 0.00 0.11
8.6: 0.23 0.04 0.00 0.08
8.8: 0.19 0.03 0.00 0.06
9.0: 0.23 0.04 0.00 0.08
9.2: 0.28 0.06 0.00 0.10
9.4: 0.29 0.06 0.00 0.11
9.6: 0.31 0.07 0.00 0.12
9.8: 0.29 0.07 0.00 0.10
10.0: 0.23 0.05 0.00 0.06
10.2: 0.19 0.04 0.00 0.03
10.4: 0.18 0.04 0.00 0.03
10.6: 0.18 0.04 0.00 0.02
10.8: 0.17 0.03 0.00 0.01
11.0: 0.18 0.03 0.00 0.01
11.2: 0.18 0.03 0.00 0.01
11.4: 0.23 0.04 0.00 0.01
11.6: 0.24 0.04 0.00 0.01
11.8: 0.27 0.04 0.00 0.01
12.0: 0.25 0.04 0.00 0.01

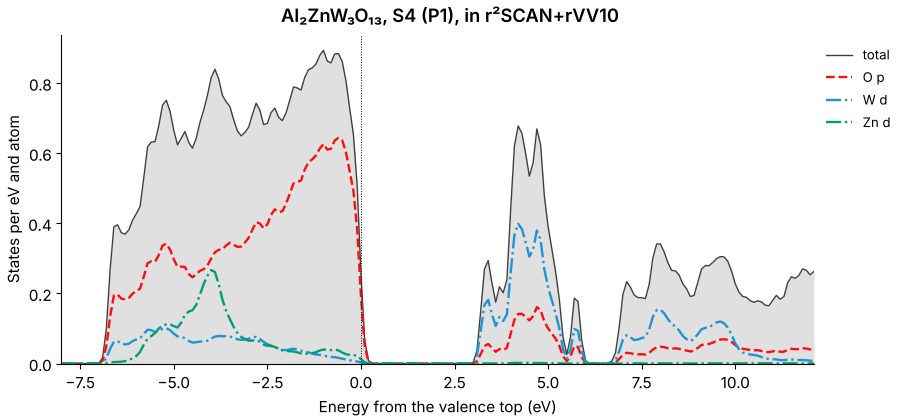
Density of states of S4, smeared by 0.1 eV. The gap on the k-mesh is 3.26 eV. The valence top has most weight on O p, and the conduction bottom on W d. No bands along a path were calculated for this cell of 38 atoms.

S5, an ordered state, has 38 atoms in the cell that was calculated.
Its relaxation, from the learned potential's structure, with the volume in Å³/atom, the pressure in GPa, the largest force in eV/Å and the energy in meV/atom above the last step's:
11.768 +1.02 0.570 +2.20
11.750 -0.04 0.314 +0.78
11.758 -0.83 0.455 +2.20
11.741 +0.02 0.112 +0.21
11.743 +0.03 0.227 +0.75
11.741 +0.07 0.056 +0.05
11.751 -0.03 0.094 +0.25
11.745 +0.02 0.026 0.00
Relaxed:
P-1; a 7.519, b 7.654, c 8.782, α 73.2, β 68.7, γ 76.8
Al 2i 0.580 0.621 0.058
Al 2i 0.066 0.619 0.058
Zn 2i 0.231 0.593 0.675
W 2i 0.734 0.589 0.680
W 2i 0.160 0.014 0.709
W 2i 0.338 0.974 0.302
O 2i 0.948 0.807 0.181
O 2i 0.086 0.986 0.319
O 2i 0.472 0.564 0.740
O 2i 0.201 0.545 0.466
O 2i 0.669 0.429 0.924
O 2i 0.549 0.189 0.824
O 2i 0.410 0.019 0.684
O 2i 0.232 0.180 0.464
O 2i 0.126 0.805 0.867
O 2i 0.954 0.553 0.742
O 2i 0.171 0.430 0.930
O 2i 0.371 0.206 0.151
O 2i 0.723 0.154 0.469
Al has 6 O at 1.84–2.00 Å; Zn has 5 O at 2.01–2.16 Å; W has 5 or 6 O at 1.74–2.25 Å (uncounted ones from 2.28).
By those neighbours, the Al polyhedra share corners and edges with one another and form chains; no two Zn share an anion; the W polyhedra share corners and edges with one another and form chains. All the bonds between cations and anions together form a three-dimensional network.

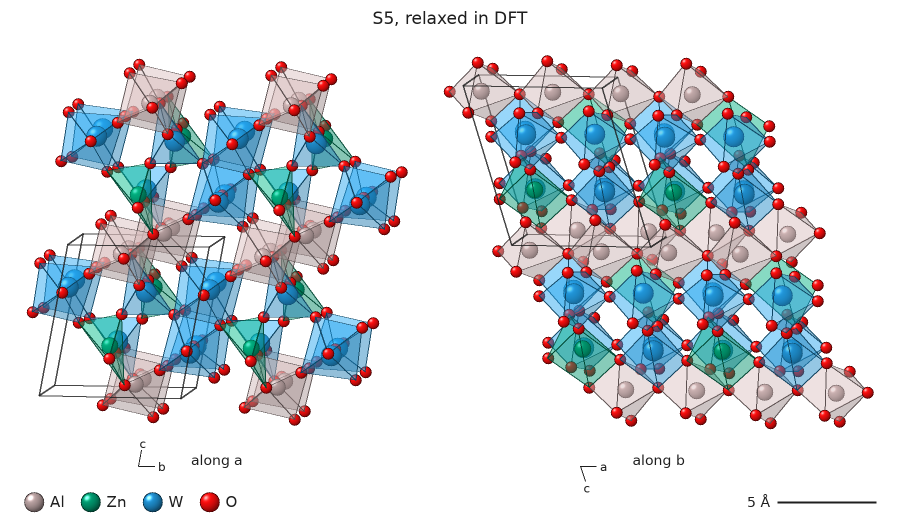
S5, relaxed in DFT, seen along a (left) and along b (right), with its conventional cell outlined. Polyhedra are drawn round Al, Zn and W.

Volume 11.74 Å³/atom. Energy +7.1 meV/atom above DFT's lowest, where the learned potential had +3.5 above its own lowest of these.
On the final k-mesh, 4×3×3, the largest force is 0.055 eV/Å.
The gap is 2.84 eV, and the smallest direct one 2.89 eV.
The valence top lies at k = (-0.250, 0.333, 0.000) in the calculated cell's axes, and is 83% O p and 11% Zn d. Its inverse masses along x, y and z are 0.46, 0.05 and 0.36 per electron mass.
The conduction bottom lies at k = (0.000, 0.333, 0.333) in the calculated cell's axes, and is 70% W d and 27% O p. Its inverse masses along x, y and z are 1.69, 0.08 and 0.32 per electron mass.
The relaxation and the bands in r²SCAN+rVV10 took 7709 s on 16 CPU cores (Intel(R) Xeon(R) Processor).
In our DFT code, on that code's own k-mesh, r²SCAN without rVV10 gives a gap of 2.83 eV and the hybrid with 24.0% exact exchange 4.75 eV. That share is 1/ε∞, with ε∞ = 4.16 from r²SCAN's linear response for F2-1, since this one's own ε∞ wasn't calculated. Adding the shift gives 4.76 eV.
The density of states per eV and atom, smeared by 0.1 eV, against the energy in eV from the valence top. An orbital's share counts only what lies in the atoms' spheres. Energies with no states are left out. Columns: total, O p, Zn d, W d.
-7.4: 0.02 0.01 0.00 0.01
-7.2: 0.10 0.06 0.00 0.03
-7.0: 0.07 0.04 0.00 0.02
-6.8: 0.35 0.18 0.00 0.07
-6.6: 0.42 0.22 0.01 0.08
-6.4: 0.51 0.26 0.01 0.09
-6.2: 0.50 0.25 0.02 0.09
-6.0: 0.46 0.22 0.04 0.07
-5.8: 0.52 0.25 0.06 0.08
-5.6: 0.53 0.24 0.07 0.08
-5.4: 0.69 0.32 0.10 0.10
-5.2: 0.69 0.30 0.12 0.09
-5.0: 0.68 0.28 0.16 0.07
-4.8: 0.70 0.27 0.20 0.07
-4.6: 0.81 0.29 0.27 0.07
-4.4: 0.83 0.30 0.27 0.07
-4.2: 0.86 0.33 0.25 0.08
-4.0: 0.82 0.34 0.20 0.08
-3.8: 0.78 0.35 0.15 0.08
-3.6: 0.72 0.35 0.11 0.08
-3.4: 0.59 0.30 0.06 0.06
-3.2: 0.61 0.32 0.06 0.06
-3.0: 0.66 0.37 0.05 0.06
-2.8: 0.71 0.41 0.05 0.06
-2.6: 0.63 0.38 0.04 0.05
-2.4: 0.63 0.39 0.03 0.03
-2.2: 0.57 0.37 0.02 0.02
-2.0: 0.64 0.42 0.02 0.02
-1.8: 0.78 0.53 0.02 0.02
-1.6: 0.75 0.52 0.02 0.02
-1.4: 0.85 0.60 0.02 0.02
-1.2: 0.91 0.66 0.02 0.02
-1.0: 0.91 0.67 0.02 0.01
-0.8: 0.81 0.60 0.02 0.01
-0.6: 0.75 0.56 0.02 0.01
-0.4: 0.63 0.47 0.02 0.01
-0.2: 0.41 0.30 0.02 0.01
0.0: 0.24 0.17 0.02 0.01
0.2: 0.01 0.01 0.00 0.00
2.8: 0.05 0.01 0.00 0.03
3.0: 0.20 0.04 0.00 0.12
3.2: 0.16 0.03 0.00 0.09
3.4: 0.28 0.06 0.00 0.16
3.6: 0.28 0.06 0.00 0.16
3.8: 0.32 0.06 0.00 0.19
4.0: 0.43 0.08 0.00 0.25
4.2: 0.49 0.11 0.00 0.28
4.4: 0.50 0.11 0.00 0.28
4.6: 0.60 0.14 0.00 0.34
4.8: 0.57 0.14 0.00 0.32
5.0: 0.54 0.14 0.00 0.30
5.2: 0.23 0.06 0.00 0.14
5.4: 0.07 0.02 0.00 0.04
5.6: 0.01 0.00 0.00 0.01
6.0: 0.01 0.00 0.00 0.00
6.2: 0.04 0.01 0.00 0.01
6.4: 0.08 0.01 0.00 0.02
6.6: 0.28 0.04 0.00 0.11
6.8: 0.35 0.05 0.00 0.15
7.0: 0.14 0.02 0.00 0.04
7.2: 0.16 0.03 0.00 0.05
7.4: 0.12 0.02 0.00 0.05
7.6: 0.15 0.02 0.00 0.05
7.8: 0.29 0.05 0.00 0.11
8.0: 0.33 0.06 0.00 0.14
8.2: 0.33 0.06 0.00 0.14
8.4: 0.29 0.05 0.00 0.11
8.6: 0.29 0.05 0.00 0.10
8.8: 0.23 0.04 0.00 0.07
9.0: 0.28 0.05 0.00 0.09
9.2: 0.24 0.05 0.00 0.07
9.4: 0.22 0.04 0.00 0.05
9.6: 0.23 0.04 0.00 0.05
9.8: 0.25 0.05 0.00 0.05
10.0: 0.25 0.05 0.00 0.05
10.2: 0.23 0.05 0.00 0.04
10.4: 0.15 0.03 0.00 0.03
10.6: 0.14 0.03 0.00 0.02
10.8: 0.22 0.04 0.00 0.03
11.0: 0.21 0.04 0.00 0.02
11.2: 0.26 0.04 0.00 0.01
11.4: 0.27 0.04 0.00 0.01
11.6: 0.25 0.04 0.00 0.01

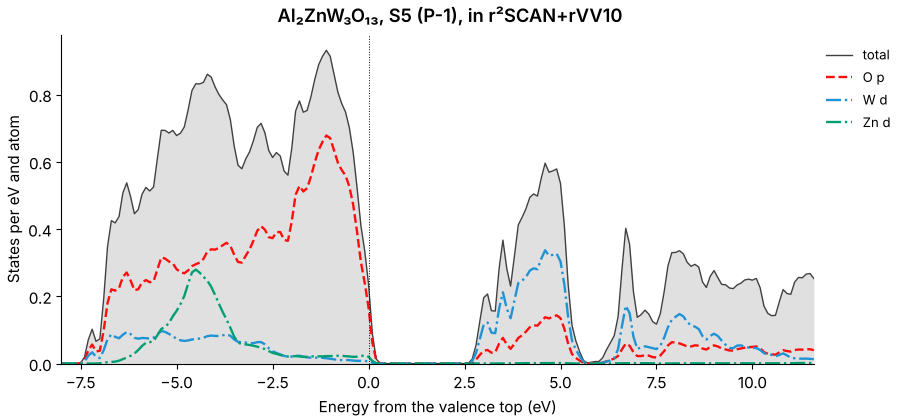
Density of states of S5, smeared by 0.1 eV. The gap on the k-mesh is 2.84 eV. The valence top has most weight on O p, and the conduction bottom on W d. No bands along a path were calculated for this cell of 38 atoms.

S7, an ordered state of polymorph S5, has 38 atoms in the cell that was calculated.
Its relaxation, from the learned potential's structure, with the volume in Å³/atom, the pressure in GPa, the largest force in eV/Å and the energy in meV/atom above the last step's:
11.779 +1.02 0.561 +2.14
11.767 +0.06 0.305 +0.50
11.751 -0.23 0.184 +0.67
11.756 -0.04 0.139 +0.18
11.740 -0.08 0.158 +0.30
11.751 -0.03 0.058 +0.08
11.751 +0.01 0.078 +0.15
11.749 +0.02 0.019 0.00
Relaxed:
P-1; a 7.513, b 7.655, c 8.780, α 73.2, β 68.8, γ 77.0
Al 2i 0.580 0.121 0.558
Al 2i 0.067 0.119 0.558
Zn 2i 0.232 0.093 0.175
W 2i 0.734 0.089 0.180
W 2i 0.136 0.514 0.208
W 2i 0.364 0.473 0.802
O 2i 0.951 0.307 0.682
O 2i 0.092 0.488 0.821
O 2i 0.473 0.064 0.240
O 2i 0.200 0.047 0.965
O 2i 0.669 0.929 0.424
O 2i 0.545 0.690 0.324
O 2i 0.403 0.519 0.182
O 2i 0.232 0.681 0.965
O 2i 0.124 0.305 0.367
O 2i 0.954 0.053 0.242
O 2i 0.171 0.930 0.430
O 2i 0.371 0.706 0.651
O 2i 0.724 0.654 0.969
Al has 6 O at 1.84–2.00 Å; Zn has 5 O at 2.01–2.17 Å; W has 5 or 6 O at 1.74–2.27 Å (uncounted ones from 2.29).
By those neighbours, the Al polyhedra share corners and edges with one another and form chains; no two Zn share an anion; the W polyhedra share corners and edges with one another and form chains. All the bonds between cations and anions together form a three-dimensional network.

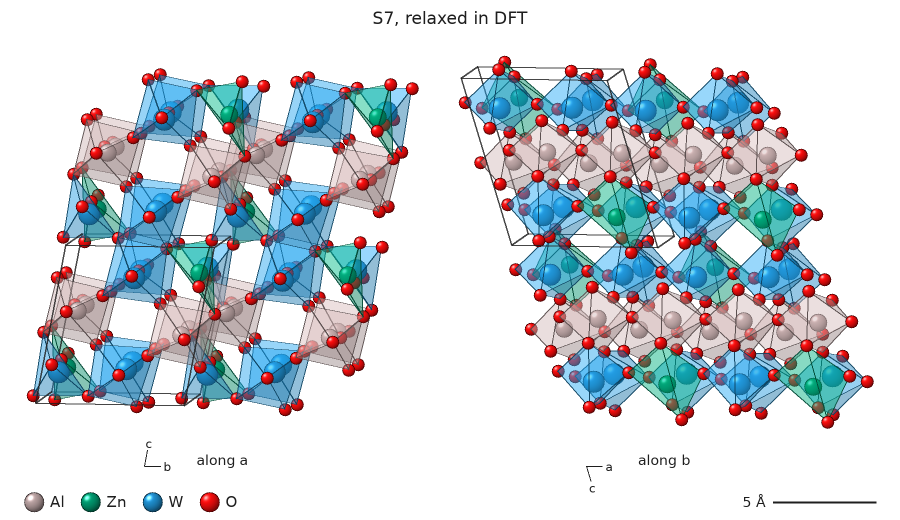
S7, relaxed in DFT, seen along a (left) and along b (right), with its conventional cell outlined. Polyhedra are drawn round Al, Zn and W.

Volume 11.75 Å³/atom. Energy +7.2 meV/atom above DFT's lowest, where the learned potential had +3.9 above its own lowest of these.
On the final k-mesh, 4×3×3, the largest force is 0.055 eV/Å.
The gap is 2.85 eV, and the smallest direct one 2.90 eV.
The valence top lies at k = (-0.250, 0.333, 0.000) in the calculated cell's axes, and is 84% O p and 11% Zn d. Its inverse masses along x, y and z are 0.48, 0.04 and 0.32 per electron mass.
The conduction bottom lies at k = (0.000, 0.333, 0.333) in the calculated cell's axes, and is 70% W d and 27% O p. Its inverse masses along x, y and z are 1.73, 0.07 and 0.28 per electron mass.
The relaxation and the bands in r²SCAN+rVV10 took 4081 s on 16 CPU cores (Intel(R) Xeon(R) Processor).
In our DFT code, on that code's own k-mesh, r²SCAN without rVV10 gives a gap of 2.83 eV and the hybrid with 24.0% exact exchange 4.75 eV. That share is 1/ε∞, with ε∞ = 4.16 from r²SCAN's linear response for F2-1, since this one's own ε∞ wasn't calculated. Adding the shift gives 4.76 eV.
The density of states per eV and atom, smeared by 0.1 eV, against the energy in eV from the valence top. An orbital's share counts only what lies in the atoms' spheres. Energies with no states are left out. Columns: total, O p, Zn d, W d.
-7.4: 0.02 0.01 0.00 0.01
-7.2: 0.10 0.06 0.00 0.03
-7.0: 0.08 0.04 0.00 0.02
-6.8: 0.34 0.18 0.00 0.07
-6.6: 0.41 0.21 0.01 0.08
-6.4: 0.50 0.25 0.01 0.08
-6.2: 0.50 0.25 0.02 0.09
-6.0: 0.47 0.23 0.04 0.08
-5.8: 0.54 0.25 0.06 0.08
-5.6: 0.53 0.25 0.07 0.08
-5.4: 0.68 0.31 0.10 0.09
-5.2: 0.70 0.31 0.12 0.09
-5.0: 0.67 0.28 0.16 0.07
-4.8: 0.73 0.28 0.20 0.07
-4.6: 0.80 0.28 0.27 0.07
-4.4: 0.83 0.30 0.28 0.07
-4.2: 0.88 0.34 0.25 0.09
-4.0: 0.82 0.34 0.19 0.08
-3.8: 0.79 0.36 0.15 0.09
-3.6: 0.72 0.35 0.11 0.08
-3.4: 0.57 0.29 0.06 0.06
-3.2: 0.64 0.34 0.06 0.07
-3.0: 0.69 0.38 0.06 0.06
-2.8: 0.68 0.39 0.05 0.06
-2.6: 0.60 0.36 0.04 0.04
-2.4: 0.62 0.39 0.03 0.03
-2.2: 0.55 0.35 0.02 0.02
-2.0: 0.64 0.42 0.02 0.02
-1.8: 0.80 0.54 0.02 0.02
-1.6: 0.75 0.52 0.02 0.02
-1.4: 0.82 0.58 0.02 0.02
-1.2: 0.93 0.67 0.02 0.02
-1.0: 0.95 0.70 0.02 0.01
-0.8: 0.84 0.62 0.02 0.01
-0.6: 0.72 0.54 0.02 0.01
-0.4: 0.60 0.45 0.02 0.01
-0.2: 0.42 0.31 0.02 0.01
0.0: 0.24 0.17 0.02 0.01
0.2: 0.01 0.01 0.00 0.00
2.8: 0.05 0.01 0.00 0.03
3.0: 0.18 0.04 0.00 0.11
3.2: 0.17 0.03 0.00 0.10
3.4: 0.25 0.05 0.00 0.14
3.6: 0.33 0.07 0.00 0.19
3.8: 0.31 0.06 0.00 0.18
4.0: 0.50 0.10 0.00 0.28
4.2: 0.49 0.10 0.00 0.27
4.4: 0.47 0.11 0.00 0.26
4.6: 0.52 0.12 0.00 0.29
4.8: 0.57 0.14 0.00 0.32
5.0: 0.53 0.13 0.00 0.30
5.2: 0.28 0.07 0.00 0.16
5.4: 0.08 0.02 0.00 0.05
5.6: 0.01 0.00 0.00 0.01
6.0: 0.01 0.00 0.00 0.00
6.2: 0.05 0.01 0.00 0.01
6.4: 0.10 0.02 0.00 0.02
6.6: 0.34 0.05 0.00 0.14
6.8: 0.28 0.04 0.00 0.12
7.0: 0.10 0.02 0.00 0.03
7.2: 0.16 0.03 0.00 0.05
7.4: 0.14 0.02 0.00 0.05
7.6: 0.16 0.03 0.00 0.06
7.8: 0.30 0.05 0.00 0.11
8.0: 0.34 0.06 0.00 0.14
8.2: 0.33 0.06 0.00 0.14
8.4: 0.31 0.06 0.00 0.12
8.6: 0.27 0.05 0.00 0.09
8.8: 0.22 0.04 0.00 0.07
9.0: 0.27 0.05 0.00 0.09
9.2: 0.25 0.05 0.00 0.07
9.4: 0.21 0.04 0.00 0.04
9.6: 0.25 0.05 0.00 0.05
9.8: 0.23 0.04 0.00 0.05
10.0: 0.24 0.05 0.00 0.04
10.2: 0.23 0.05 0.00 0.04
10.4: 0.14 0.03 0.00 0.03
10.6: 0.14 0.03 0.00 0.02
10.8: 0.20 0.04 0.00 0.03
11.0: 0.23 0.04 0.00 0.02
11.2: 0.24 0.04 0.00 0.01
11.4: 0.27 0.04 0.00 0.01
11.6: 0.23 0.04 0.00 0.01

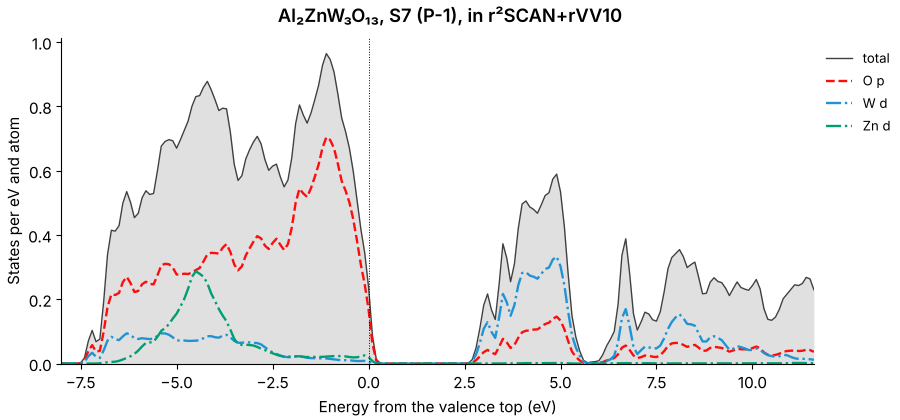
Density of states of S7, smeared by 0.1 eV. The gap on the k-mesh is 2.85 eV. The valence top has most weight on O p, and the conduction bottom on W d. No bands along a path were calculated for this cell of 38 atoms.
